# The electronic structure of Na5Zn3CuSi3Se3Cl18, state by state

The nominal charges in Na5Zn3CuSi3Se3Cl18 are Na +1, Zn +2, Cu +1, Si +4, Se -2 and Cl -1. A search with a learned interatomic potential found its low states, of which a few were chosen to stand for the rest. The states were relaxed in DFT (VASP 6.6.1, r²SCAN+rVV10, PAW, a cutoff of 600 eV, no spin-orbit coupling and no U), keeping their symmetry. They were picked by the potential's energies, as the lowest states of the close polymorphs and of some unlike ones, with samples of the orderings, so some low states are left out. The relaxations used a coarser k-mesh than the final energies and bands. A structure is given by its space group, its conventional cell in Å and degrees, and one atom of each site, with its Wyckoff position and fractional coordinates. Wave vectors and meshes refer to the primitive cell that was calculated, which isn't always the one printed. An atom's neighbours are those within 1.2 times the distance of its nearest, with each distance scaled by the two atoms' covalent radii, and any within the sum of those radii.

F1-1, one ordering of polymorph F1, has 33 atoms in the cell that was calculated.
Its relaxation, from the learned potential's structure, with the volume in Å³/atom, the pressure in GPa, the largest force in eV/Å and the energy in meV/atom above the last step's:
25.654 +0.10 0.290 +0.94
25.144 +0.38 0.295 +0.74
25.263 +0.08 0.023 0.00
Relaxed:
P1; a 6.811, b 9.543, c 13.345, α 95.3, β 102.2, γ 97.7
Na 0.447 0.874 0.266
Na 0.970 0.433 0.673
Na 0.728 0.953 0.615
Na 0.209 0.090 0.488
Na 0.119 0.365 0.299
Zn 0.756 0.224 0.427
Zn 0.994 0.947 0.132
Zn 0.212 0.873 0.678
Si 0.483 0.678 0.844
Si 0.664 0.523 0.302
Si 0.116 0.226 0.959
Cu 0.424 0.967 0.972
Se 0.081 0.993 0.967
Se 0.521 0.905 0.815
Se 0.660 0.296 0.257
Cl 0.568 0.616 0.172
Cl 0.419 0.538 0.710
Cl 0.738 0.632 0.935
Cl 0.246 0.633 0.914
Cl 0.393 0.297 0.931
Cl 0.085 0.356 0.085
Cl 0.887 0.276 0.845
Cl 0.781 0.985 0.414
Cl 0.083 0.345 0.496
Cl 0.607 0.248 0.564
Cl 0.114 0.093 0.679
Cl 0.928 0.716 0.667
Cl 0.337 0.846 0.531
Cl 0.092 0.736 0.157
Cl 0.191 0.089 0.278
Cl 0.657 0.971 0.120
Cl 0.937 0.636 0.380
Cl 0.465 0.564 0.396
Na has 5 or 6 Se/Cl at 2.65–3.31 Å; Zn has 4 Se/Cl at 2.24–2.46 Å; Cu has 3 Se/Cl at 2.25–2.38 Å; Si has 4 Se/Cl at 2.03–2.23 Å.
By those neighbours, the Na polyhedra share corners and edges with one another and form sheets; no two Zn share an anion; no two Cu share an anion; no two Si share an anion. All the bonds between cations and anions together form a three-dimensional network.

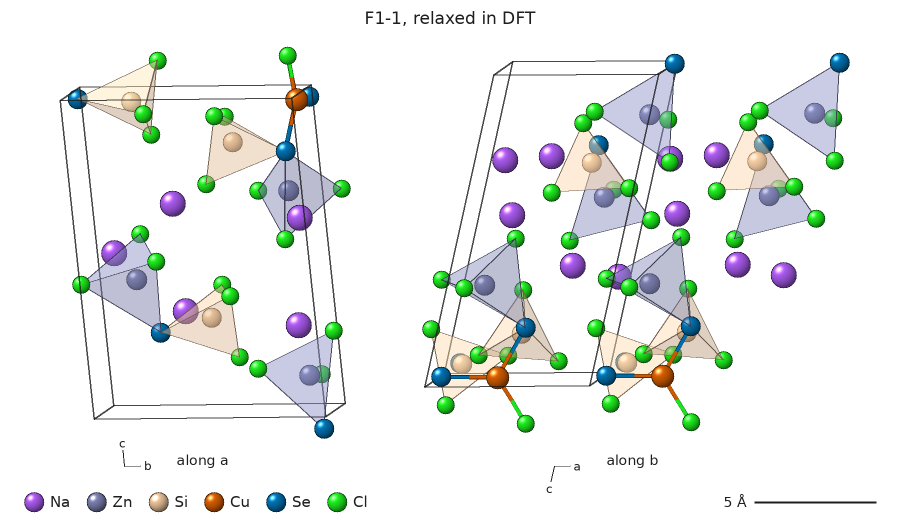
F1-1, relaxed in DFT, seen along a (left) and along b (right), with its conventional cell outlined. Polyhedra are drawn round Zn and Si, and the bonds of Na are left out.

Volume 25.26 Å³/atom. Energy 0.0 meV/atom above DFT's lowest, where the learned potential had 0.0 above its own lowest of these.
On the final k-mesh, 4×3×2, the largest force is 0.024 eV/Å.
The gap is 2.99 eV, and direct to within 0.005 eV.
The valence top lies at k = (0.000, 0.333, 0.000) in the calculated cell's axes, and is 79% Cu d, 11% Se p and 5% Cl p. Its inverse masses along x, y and z are 0.29, 0.02 and 0.03 per electron mass.
The conduction bottom lies at k = (0.000, 0.000, 0.000) in the calculated cell's axes, and is 21% Cl s, 18% Zn s, 17% Si s, 12% Cl p and 11% Se s. Its inverse masses along x, y and z are 2.07, 1.98 and 2.03 per electron mass.
The relaxation and the bands in r²SCAN+rVV10 took 3083 s on 16 CPU cores (AMD EPYC).
In our DFT code, on that code's own k-mesh, r²SCAN without rVV10 gives a gap of 3.04 eV and the hybrid with 34.5% exact exchange 5.89 eV. That share is 1/ε∞, with ε∞ = 2.90 from r²SCAN's linear response for this state. Adding the shift gives 5.85 eV.
The bands nearest the valence top, in eV from it:
Γ: -1.77 -1.76 -1.30 -0.81 -0.66 -0.64 -0.07 0.00 2.99 3.45 3.55 3.86 4.11 4.25 4.34 4.42
X: -1.82 -1.75 -1.30 -0.81 -0.66 -0.64 -0.08 -0.01 3.24 3.46 3.58 3.77 3.87 4.17 4.27 4.37
Y: -1.78 -1.70 -1.31 -0.81 -0.67 -0.60 -0.06 0.00 3.39 3.56 3.58 3.85 4.02 4.12 4.24 4.39
Z: -1.81 -1.58 -1.34 -0.80 -0.66 -0.65 -0.19 -0.10 3.43 3.78 3.88 4.06 4.17 4.25 4.42 4.56
R_2: -1.78 -1.55 -1.35 -0.80 -0.67 -0.61 -0.18 -0.10 3.48 3.76 3.79 4.08 4.21 4.30 4.40 4.48
T_2: -1.78 -1.57 -1.34 -0.80 -0.67 -0.61 -0.18 -0.10 3.43 3.78 3.81 4.07 4.20 4.35 4.38 4.54
U_2: -1.84 -1.56 -1.34 -0.80 -0.66 -0.65 -0.19 -0.11 3.47 3.75 3.86 4.05 4.13 4.33 4.42 4.48
V_2: -1.76 -1.74 -1.31 -0.81 -0.67 -0.60 -0.07 0.00 3.42 3.56 3.65 3.85 3.96 4.03 4.34 4.36
0.2 of the way from Γ to X: -1.77 -1.76 -1.30 -0.81 -0.66 -0.64 -0.07 0.00 3.01 3.45 3.56 3.86 4.09 4.23 4.34 4.40
0.4 of the way from Γ to X: -1.78 -1.75 -1.30 -0.81 -0.66 -0.64 -0.07 0.00 3.06 3.45 3.56 3.86 4.04 4.20 4.32 4.38
0.6 of the way from Γ to X: -1.80 -1.75 -1.30 -0.81 -0.66 -0.64 -0.07 -0.01 3.13 3.46 3.56 3.86 3.95 4.18 4.29 4.38
0.8 of the way from Γ to X: -1.82 -1.75 -1.30 -0.81 -0.66 -0.64 -0.07 -0.01 3.21 3.46 3.57 3.82 3.87 4.17 4.28 4.37
0.2 of the way from Y to Γ: -1.78 -1.71 -1.31 -0.81 -0.67 -0.61 -0.06 0.00 3.35 3.52 3.60 3.85 4.00 4.14 4.27 4.38
0.4 of the way from Y to Γ: -1.78 -1.72 -1.31 -0.81 -0.67 -0.62 -0.07 0.00 3.24 3.49 3.59 3.85 4.01 4.18 4.33 4.37
0.6 of the way from Y to Γ: -1.78 -1.73 -1.30 -0.81 -0.66 -0.63 -0.07 0.00 3.12 3.47 3.58 3.85 4.04 4.21 4.35 4.38
0.8 of the way from Y to Γ: -1.77 -1.75 -1.30 -0.81 -0.66 -0.64 -0.07 0.00 3.02 3.46 3.56 3.86 4.09 4.24 4.35 4.41
0.2 of the way from Γ to Z: -1.79 -1.73 -1.31 -0.81 -0.66 -0.64 -0.08 -0.01 3.06 3.47 3.58 3.87 4.09 4.26 4.34 4.43
0.4 of the way from Γ to Z: -1.81 -1.69 -1.32 -0.81 -0.66 -0.64 -0.11 -0.03 3.23 3.54 3.66 3.90 4.08 4.26 4.35 4.44
0.6 of the way from Γ to Z: -1.82 -1.64 -1.33 -0.80 -0.66 -0.64 -0.15 -0.06 3.37 3.65 3.76 3.95 4.10 4.26 4.37 4.48
0.8 of the way from Γ to Z: -1.81 -1.60 -1.34 -0.80 -0.66 -0.65 -0.18 -0.09 3.42 3.75 3.85 4.02 4.15 4.24 4.40 4.53
0.2 of the way from R_2 to Γ: -1.78 -1.57 -1.34 -0.80 -0.67 -0.61 -0.17 -0.09 3.47 3.74 3.76 4.06 4.19 4.29 4.40 4.46
0.4 of the way from R_2 to Γ: -1.79 -1.62 -1.33 -0.80 -0.67 -0.62 -0.14 -0.07 3.43 3.68 3.71 3.98 4.12 4.28 4.33 4.43
0.6 of the way from R_2 to Γ: -1.79 -1.67 -1.32 -0.81 -0.66 -0.63 -0.11 -0.04 3.30 3.55 3.65 3.90 4.08 4.28 4.29 4.42
0.8 of the way from R_2 to Γ: -1.79 -1.72 -1.31 -0.81 -0.66 -0.64 -0.08 -0.01 3.09 3.47 3.58 3.87 4.09 4.27 4.32 4.41
0.2 of the way from Γ to T_2: -1.80 -1.72 -1.31 -0.81 -0.66 -0.64 -0.08 -0.01 3.08 3.47 3.58 3.86 4.08 4.26 4.33 4.41
0.4 of the way from Γ to T_2: -1.80 -1.68 -1.32 -0.81 -0.66 -0.63 -0.11 -0.03 3.28 3.54 3.65 3.89 4.07 4.25 4.30 4.42
0.6 of the way from Γ to T_2: -1.78 -1.63 -1.33 -0.80 -0.67 -0.62 -0.14 -0.06 3.40 3.69 3.73 3.95 4.11 4.27 4.31 4.45
0.8 of the way from Γ to T_2: -1.78 -1.58 -1.34 -0.80 -0.67 -0.61 -0.17 -0.09 3.43 3.76 3.79 4.04 4.18 4.33 4.36 4.50
0.2 of the way from U_2 to Γ: -1.83 -1.57 -1.34 -0.80 -0.66 -0.65 -0.18 -0.10 3.45 3.74 3.83 4.01 4.13 4.31 4.40 4.50
0.4 of the way from U_2 to Γ: -1.81 -1.62 -1.33 -0.80 -0.66 -0.64 -0.15 -0.07 3.38 3.67 3.72 3.95 4.11 4.29 4.36 4.50
0.6 of the way from U_2 to Γ: -1.80 -1.68 -1.32 -0.80 -0.66 -0.64 -0.11 -0.04 3.23 3.54 3.65 3.90 4.10 4.27 4.34 4.47
0.8 of the way from U_2 to Γ: -1.78 -1.73 -1.31 -0.81 -0.66 -0.64 -0.08 -0.01 3.06 3.47 3.58 3.87 4.10 4.26 4.34 4.44
0.2 of the way from Γ to V_2: -1.78 -1.74 -1.30 -0.81 -0.66 -0.64 -0.07 0.00 3.04 3.46 3.56 3.85 4.08 4.22 4.34 4.40
0.4 of the way from Γ to V_2: -1.79 -1.73 -1.30 -0.81 -0.66 -0.63 -0.07 0.00 3.16 3.48 3.57 3.84 4.01 4.16 4.34 4.38
0.6 of the way from Γ to V_2: -1.79 -1.73 -1.30 -0.81 -0.67 -0.62 -0.07 0.00 3.30 3.52 3.59 3.83 3.96 4.11 4.35 4.36
0.8 of the way from Γ to V_2: -1.77 -1.74 -1.31 -0.81 -0.67 -0.61 -0.07 0.00 3.39 3.55 3.63 3.83 3.95 4.05 4.34 4.36
The density of states per eV and atom, smeared by 0.1 eV, against the energy in eV from the valence top. An orbital's share counts only what lies in the atoms' spheres. Energies with no states are left out. Columns: total, Si p, Cl p, Cu d, Zn d, Se p.
-7.0: 0.31 0.00 0.01 0.00 0.26 0.00
-6.8: 1.91 0.01 0.06 0.00 1.65 0.01
-6.6: 1.98 0.00 0.04 0.00 1.76 0.01
-6.4: 0.43 0.01 0.03 0.00 0.31 0.00
-6.2: 0.78 0.07 0.23 0.00 0.03 0.01
-6.0: 0.75 0.07 0.22 0.00 0.02 0.01
-5.8: 0.24 0.02 0.07 0.00 0.01 0.01
-5.6: 0.36 0.02 0.08 0.00 0.01 0.02
-5.4: 0.56 0.02 0.13 0.00 0.02 0.03
-5.2: 0.58 0.02 0.13 0.00 0.01 0.03
-5.0: 0.26 0.01 0.06 0.00 0.01 0.02
-4.8: 0.03 0.00 0.01 0.00 0.00 0.00
-4.6: 0.33 0.00 0.10 0.00 0.01 0.01
-4.4: 0.91 0.00 0.30 0.00 0.01 0.02
-4.2: 0.92 0.00 0.31 0.00 0.01 0.02
-4.0: 0.96 0.00 0.31 0.01 0.01 0.03
-3.8: 1.08 0.00 0.36 0.01 0.02 0.03
-3.6: 0.98 0.00 0.34 0.01 0.02 0.03
-3.4: 1.03 0.01 0.37 0.01 0.02 0.03
-3.2: 1.23 0.01 0.44 0.01 0.03 0.04
-3.0: 1.33 0.01 0.48 0.02 0.03 0.05
-2.8: 1.23 0.01 0.43 0.02 0.03 0.06
-2.6: 0.98 0.00 0.33 0.03 0.03 0.06
-2.4: 1.15 0.00 0.40 0.03 0.04 0.06
-2.2: 0.98 0.00 0.34 0.02 0.03 0.06
-2.0: 0.41 0.00 0.11 0.01 0.01 0.06
-1.8: 0.45 0.00 0.09 0.01 0.02 0.10
-1.6: 0.23 0.00 0.04 0.01 0.01 0.06
-1.4: 0.20 0.00 0.02 0.00 0.00 0.07
-1.2: 0.11 0.00 0.01 0.00 0.00 0.04
-1.0: 0.04 0.00 0.00 0.03 0.00 0.00
-0.8: 0.39 0.00 0.01 0.34 0.00 0.00
-0.6: 0.46 0.00 0.01 0.39 0.00 0.00
-0.4: 0.04 0.00 0.00 0.03 0.00 0.00
-0.2: 0.26 0.00 0.01 0.17 0.00 0.02
0.0: 0.31 0.00 0.01 0.20 0.00 0.03
0.2: 0.02 0.00 0.00 0.01 0.00 0.00
3.0: 0.01 0.00 0.00 0.00 0.00 0.00
3.2: 0.06 0.00 0.01 0.00 0.00 0.00
3.4: 0.25 0.00 0.03 0.00 0.00 0.02
3.6: 0.32 0.01 0.03 0.00 0.00 0.02
3.8: 0.39 0.01 0.04 0.00 0.00 0.02
4.0: 0.37 0.01 0.04 0.00 0.00 0.02
4.2: 0.46 0.03 0.04 0.00 0.00 0.01
4.4: 0.56 0.05 0.04 0.00 0.00 0.02
4.6: 0.60 0.06 0.04 0.00 0.00 0.02
4.8: 0.53 0.06 0.04 0.00 0.00 0.02
5.0: 0.43 0.04 0.03 0.00 0.00 0.02
5.2: 0.41 0.03 0.03 0.00 0.00 0.01
5.4: 0.47 0.03 0.03 0.00 0.00 0.02
5.6: 0.44 0.02 0.03 0.00 0.00 0.01
5.8: 0.41 0.01 0.02 0.00 0.00 0.01
6.0: 0.43 0.01 0.02 0.00 0.00 0.01
6.2: 0.50 0.01 0.03 0.00 0.00 0.01
6.4: 0.52 0.01 0.03 0.00 0.00 0.01
6.6: 0.59 0.01 0.03 0.00 0.00 0.01
6.8: 0.58 0.01 0.03 0.00 0.00 0.01
7.0: 0.61 0.01 0.03 0.00 0.00 0.01
7.2: 0.65 0.01 0.03 0.00 0.01 0.01
7.4: 0.65 0.01 0.04 0.00 0.00 0.01
7.6: 0.68 0.01 0.04 0.00 0.00 0.01
7.8: 0.78 0.01 0.04 0.00 0.00 0.01
8.0: 0.75 0.01 0.04 0.00 0.00 0.01
8.2: 0.75 0.01 0.04 0.00 0.00 0.01
8.4: 0.87 0.01 0.04 0.00 0.00 0.02
8.6: 0.84 0.01 0.04 0.00 0.00 0.01
8.8: 0.82 0.01 0.04 0.00 0.00 0.01
9.0: 0.80 0.01 0.04 0.00 0.00 0.01
9.2: 0.78 0.01 0.04 0.00 0.00 0.01
9.4: 0.79 0.01 0.04 0.00 0.00 0.01
9.6: 0.80 0.01 0.04 0.00 0.01 0.01
9.8: 0.76 0.01 0.04 0.00 0.00 0.01
10.0: 0.72 0.01 0.03 0.00 0.00 0.01

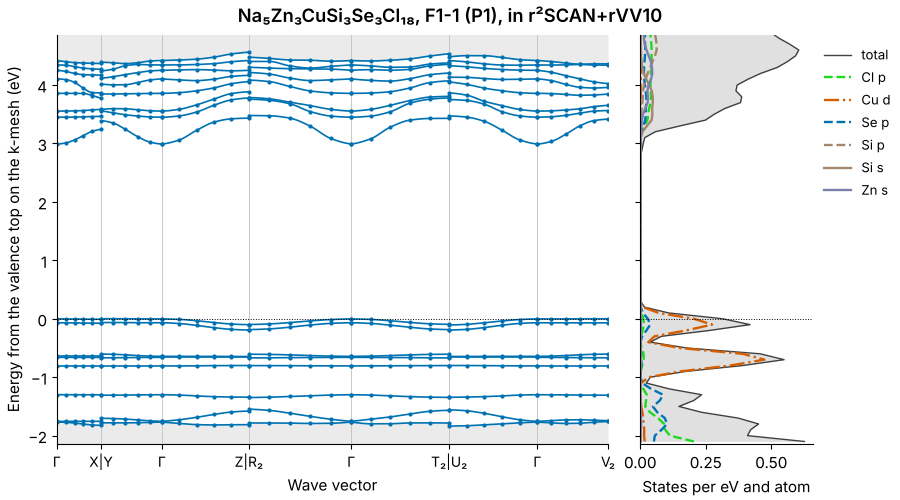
Bands and density of states of F1-1, in its cell of 33 atoms. The gap is 2.99 eV and direct to within 0.005 eV. The valence top lies at k = (0.00, 0.33, 0.00) in the calculated cell's axes with most weight on Cu d, and the conduction bottom at Γ with most on Cl s. Dots are calculated levels and lines join them in order of energy; only 16 bands round the valence top were kept, and any others lie in the grey areas.

F1-SQS, a special quasirandom structure of polymorph F1, has 33 atoms in the cell that was calculated.
Relaxed:
P1; a 6.932, b 9.676, c 13.298, α 97.0, β 103.8, γ 99.0
Na 0.515 0.079 0.998
Na 0.955 0.426 0.676
Na 0.713 0.909 0.609
Na 0.199 0.086 0.492
Na 0.102 0.382 0.310
Zn 0.730 0.209 0.420
Zn 0.034 0.967 0.148
Zn 0.213 0.864 0.672
Si 0.492 0.688 0.844
Si 0.655 0.499 0.287
Si 0.088 0.233 0.961
Cu 0.504 0.882 0.255
Se 0.077 0.009 0.976
Se 0.534 0.904 0.804
Se 0.652 0.271 0.246
Cl 0.557 0.579 0.154
Cl 0.406 0.533 0.712
Cl 0.750 0.643 0.934
Cl 0.269 0.657 0.920
Cl 0.355 0.314 0.928
Cl 0.060 0.371 0.086
Cl 0.857 0.267 0.841
Cl 0.741 0.967 0.404
Cl 0.057 0.334 0.500
Cl 0.590 0.247 0.556
Cl 0.092 0.072 0.676
Cl 0.933 0.700 0.661
Cl 0.314 0.840 0.520
Cl 0.188 0.779 0.179
Cl 0.186 0.126 0.294
Cl 0.691 0.925 0.128
Cl 0.935 0.620 0.360
Cl 0.482 0.550 0.388
Na has 4 to 6 Se/Cl at 2.62–3.14 Å; Zn has 4 Se/Cl at 2.25–2.45 Å; Cu has 3 Cl at 2.20–2.39 Å; Si has 4 Se/Cl at 2.03–2.21 Å.
By those neighbours, the Na polyhedra share corners and edges with one another and form sheets; no two Zn share an anion; no two Cu share an anion; no two Si share an anion. All the bonds between cations and anions together form a three-dimensional network.
Volume 25.57 Å³/atom. Energy +17.9 meV/atom above DFT's lowest, where the learned potential had +16.6 above its own lowest of these.
On the final k-mesh, 4×3×2, the largest force is 0.011 eV/Å.
The gap is 2.63 eV, and direct to within 0.005 eV.
The valence top lies at k = (0.000, 0.333, 0.000) in the calculated cell's axes, and is 87% Cu d and 9% Cl p. Its inverse masses along x, y and z are 0.09, 0.02 and 0.02 per electron mass.
The conduction bottom lies at k = (0.000, 0.000, 0.000) in the calculated cell's axes, and is 22% Si s, 20% Cl s, 14% Cl p, 14% Zn s and 9% Se p. Its inverse masses along x, y and z are 1.88, 1.85 and 1.78 per electron mass.
The relaxation and the bands in r²SCAN+rVV10 took 6262 s on 16 CPU cores (Intel(R) Xeon(R) Processor).
In our DFT code, on that code's own k-mesh, r²SCAN without rVV10 gives a gap of 2.67 eV and the hybrid with 34.5% exact exchange 5.88 eV. That share is 1/ε∞, with ε∞ = 2.90 from r²SCAN's linear response for F1-1. Adding the shift gives 5.84 eV.

F2-1, one ordering of polymorph F2, has 33 atoms in the cell that was calculated.
Its relaxation, from the learned potential's structure, with the volume in Å³/atom, the pressure in GPa, the largest force in eV/Å and the energy in meV/atom above the last step's:
26.558 +0.09 0.359 +0.96
26.031 +0.37 0.360 +0.84
26.188 +0.07 0.024 0.00
Relaxed:
P1; a 6.548, b 11.493, c 11.888, α 89.9, β 75.8, γ 85.3
Na 0.752 0.639 0.055
Na 0.622 0.988 0.086
Na 0.472 0.439 0.454
Na 0.842 0.323 0.062
Na 0.427 0.332 0.850
Zn 0.777 0.530 0.708
Zn 0.121 0.852 0.005
Zn 0.286 0.376 0.158
Si 0.134 0.160 0.370
Si 0.758 0.751 0.512
Si 0.035 0.082 0.815
Cu 0.278 0.665 0.713
Se 0.067 0.067 0.994
Se 0.986 0.311 0.296
Se 0.611 0.724 0.699
Cl 0.060 0.795 0.491
Cl 0.405 0.197 0.419
Cl 0.925 0.107 0.511
Cl 0.229 0.013 0.264
Cl 0.743 0.045 0.796
Cl 0.258 0.985 0.695
Cl 0.073 0.254 0.766
Cl 0.701 0.480 0.900
Cl 0.652 0.377 0.631
Cl 0.140 0.523 0.634
Cl 0.498 0.222 0.051
Cl 0.523 0.478 0.219
Cl 0.143 0.473 0.024
Cl 0.873 0.815 0.167
Cl 0.023 0.748 0.865
Cl 0.455 0.805 0.012
Cl 0.591 0.882 0.449
Cl 0.782 0.606 0.406
Na has 5 or 6 Se/Cl at 2.65–3.19 Å; Zn has 4 Se/Cl at 2.23–2.47 Å; Cu has 3 Se/Cl at 2.24–2.30 Å; Si has 4 Se/Cl at 2.02–2.24 Å.
By those neighbours, the Na polyhedra share corners, edges and faces with one another and form a three-dimensional network; no two Zn share an anion; no two Cu share an anion; no two Si share an anion. All the bonds between cations and anions together form a three-dimensional network.

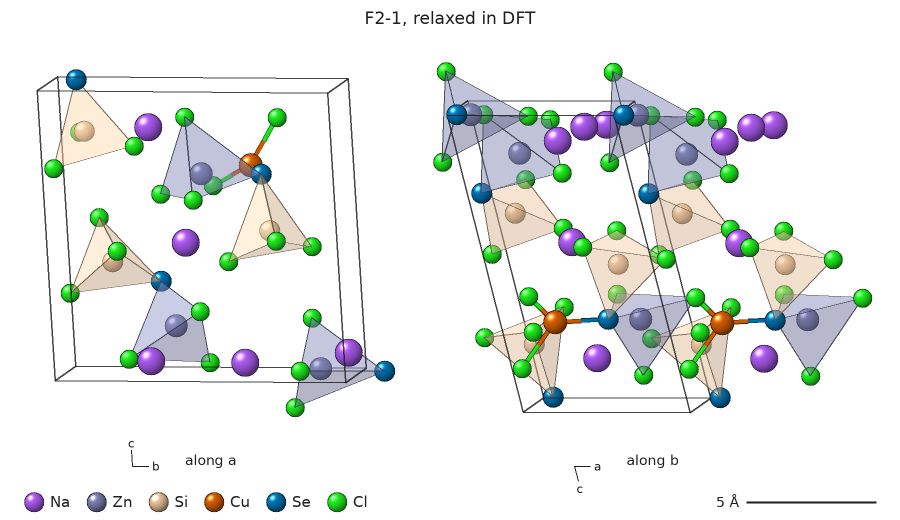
F2-1, relaxed in DFT, seen along a (left) and along b (right), with its conventional cell outlined. Polyhedra are drawn round Zn and Si, and the bonds of Na are left out.

Volume 26.19 Å³/atom. Energy +5.5 meV/atom above DFT's lowest, where the learned potential had +3.6 above its own lowest of these.
On the final k-mesh, 4×2×2, the largest force is 0.032 eV/Å.
The gap is 2.99 eV, and direct to within 0.005 eV.
The valence top lies at k = (0.000, 0.500, 0.500) in the calculated cell's axes, and is 83% Cu d, 8% Cl p and 4% Se p. Its inverse masses along x, y and z are 0.28, 0.00 and 0.02 per electron mass.
The conduction bottom lies at k = (0.000, 0.000, 0.000) in the calculated cell's axes, and is 23% Cl s, 17% Si s, 16% Zn s, 12% Cl p and 11% Se s. Its inverse masses along x, y and z are 2.28, 2.04 and 2.06 per electron mass.
The relaxation and the bands in r²SCAN+rVV10 took 6968 s on 16 CPU cores (Intel(R) Xeon(R) Processor).
In our DFT code, on that code's own k-mesh, r²SCAN without rVV10 gives a gap of 3.04 eV and the hybrid with 34.5% exact exchange 6.04 eV. That share is 1/ε∞, with ε∞ = 2.90 from r²SCAN's linear response for F1-1, since this one's own ε∞ wasn't calculated. Adding the shift gives 5.98 eV.
The density of states per eV and atom, smeared by 0.1 eV, against the energy in eV from the valence top. An orbital's share counts only what lies in the atoms' spheres. Energies with no states are left out. Columns: total, Si s, Si p, Cl p, Cu d, Zn s, Zn d, Se p.
-7.2: 0.08 0.00 0.00 0.00 0.00 0.00 0.07 0.00
-7.0: 1.03 0.00 0.00 0.04 0.00 0.00 0.88 0.01
-6.8: 1.84 0.00 0.00 0.05 0.00 0.00 1.62 0.01
-6.6: 1.27 0.00 0.00 0.03 0.00 0.00 1.13 0.01
-6.4: 0.37 0.00 0.01 0.02 0.00 0.00 0.28 0.00
-6.2: 0.78 0.00 0.07 0.23 0.00 0.01 0.02 0.01
-6.0: 0.78 0.00 0.08 0.23 0.00 0.01 0.01 0.01
-5.8: 0.26 0.00 0.02 0.07 0.00 0.01 0.00 0.01
-5.6: 0.46 0.00 0.01 0.11 0.00 0.05 0.01 0.02
-5.4: 0.51 0.00 0.02 0.12 0.00 0.04 0.02 0.03
-5.2: 0.61 0.00 0.03 0.14 0.00 0.02 0.02 0.05
-5.0: 0.17 0.00 0.01 0.04 0.00 0.00 0.01 0.01
-4.8: 0.04 0.00 0.00 0.01 0.00 0.00 0.00 0.00
-4.6: 0.40 0.00 0.00 0.12 0.01 0.00 0.01 0.01
-4.4: 0.81 0.00 0.00 0.27 0.00 0.00 0.01 0.01
-4.2: 1.11 0.00 0.00 0.37 0.01 0.00 0.02 0.02
-4.0: 1.02 0.00 0.00 0.34 0.01 0.00 0.02 0.02
-3.8: 0.99 0.00 0.00 0.34 0.01 0.00 0.02 0.02
-3.6: 0.95 0.00 0.00 0.34 0.01 0.00 0.02 0.02
-3.4: 1.21 0.00 0.00 0.43 0.01 0.00 0.03 0.03
-3.2: 1.26 0.00 0.01 0.46 0.01 0.00 0.03 0.04
-3.0: 1.43 0.00 0.01 0.53 0.01 0.00 0.03 0.04
-2.8: 1.32 0.00 0.01 0.48 0.02 0.00 0.03 0.05
-2.6: 1.07 0.00 0.00 0.39 0.02 0.00 0.03 0.05
-2.4: 0.77 0.00 0.00 0.27 0.02 0.00 0.02 0.04
-2.2: 0.52 0.00 0.00 0.17 0.02 0.00 0.02 0.04
-2.0: 0.53 0.00 0.00 0.12 0.02 0.00 0.02 0.11
-1.8: 0.43 0.00 0.00 0.08 0.01 0.00 0.02 0.11
-1.6: 0.13 0.00 0.00 0.02 0.00 0.00 0.00 0.04
-1.4: 0.42 0.00 0.00 0.03 0.00 0.00 0.01 0.17
-1.2: 0.12 0.00 0.00 0.01 0.00 0.00 0.00 0.05
-0.8: 0.20 0.00 0.00 0.00 0.17 0.00 0.00 0.00
-0.6: 0.63 0.00 0.00 0.02 0.54 0.00 0.00 0.00
-0.4: 0.11 0.00 0.00 0.00 0.09 0.00 0.00 0.00
-0.2: 0.32 0.00 0.00 0.02 0.23 0.00 0.00 0.02
0.0: 0.24 0.00 0.00 0.01 0.17 0.00 0.00 0.01
0.2: 0.01 0.00 0.00 0.00 0.01 0.00 0.00 0.00
3.0: 0.02 0.00 0.00 0.00 0.00 0.00 0.00 0.00
3.2: 0.03 0.00 0.00 0.00 0.00 0.00 0.00 0.00
3.4: 0.23 0.04 0.00 0.02 0.00 0.01 0.00 0.02
3.6: 0.31 0.05 0.00 0.03 0.00 0.01 0.00 0.02
3.8: 0.45 0.07 0.01 0.05 0.00 0.02 0.00 0.03
4.0: 0.31 0.02 0.01 0.03 0.00 0.04 0.00 0.01
4.2: 0.47 0.01 0.03 0.04 0.00 0.06 0.00 0.01
4.4: 0.60 0.00 0.05 0.04 0.00 0.03 0.00 0.01
4.6: 0.64 0.00 0.06 0.05 0.00 0.02 0.00 0.02
4.8: 0.62 0.00 0.06 0.05 0.00 0.02 0.00 0.02
5.0: 0.49 0.00 0.04 0.03 0.00 0.02 0.00 0.02
5.2: 0.46 0.00 0.04 0.03 0.00 0.01 0.00 0.01
5.4: 0.51 0.00 0.03 0.03 0.00 0.01 0.00 0.02
5.6: 0.47 0.00 0.03 0.03 0.00 0.01 0.00 0.02
5.8: 0.44 0.00 0.02 0.02 0.00 0.01 0.00 0.01
6.0: 0.43 0.00 0.01 0.02 0.00 0.01 0.00 0.01
6.2: 0.48 0.00 0.01 0.03 0.00 0.01 0.00 0.01
6.4: 0.49 0.00 0.01 0.02 0.00 0.00 0.00 0.01
6.6: 0.58 0.00 0.01 0.03 0.00 0.00 0.00 0.01
6.8: 0.53 0.00 0.01 0.02 0.00 0.00 0.00 0.01
7.0: 0.57 0.00 0.01 0.03 0.00 0.00 0.00 0.01
7.2: 0.71 0.00 0.01 0.04 0.00 0.00 0.00 0.01

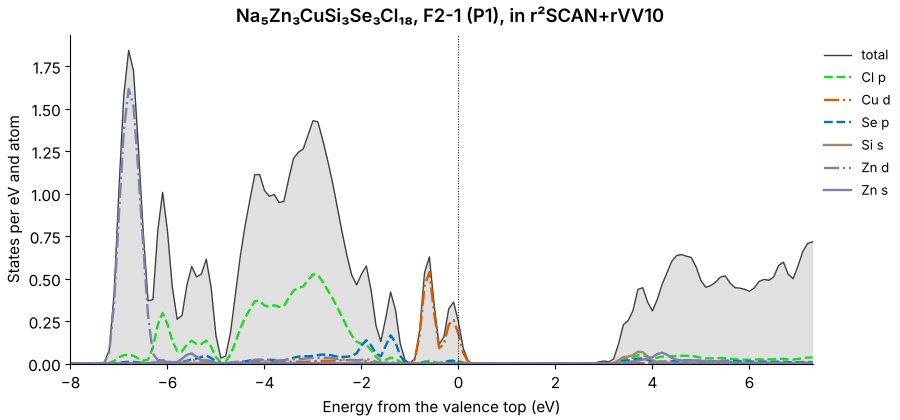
Density of states of F2-1, smeared by 0.1 eV. The gap on the k-mesh is 2.99 eV. The valence top has most weight on Cu d, and the conduction bottom on Cl s. No bands along a path were calculated for this cell of 33 atoms.

F3-1, one ordering of polymorph F3, has 33 atoms in the cell that was calculated.
Its relaxation, from the learned potential's structure, with the volume in Å³/atom, the pressure in GPa, the largest force in eV/Å and the energy in meV/atom above the last step's:
26.498 +0.11 0.323 +0.99
25.971 +0.37 0.323 +0.82
26.119 +0.06 0.036 0.00
Relaxed:
P1; a 6.493, b 11.620, c 11.664, α 93.5, β 97.6, γ 97.6
Na 0.262 0.070 0.638
Na 0.432 0.087 0.998
Na 0.608 0.444 0.463
Na 0.167 0.037 0.322
Na 0.637 0.817 0.370
Zn 0.250 0.701 0.526
Zn 0.916 0.027 0.847
Zn 0.687 0.145 0.374
Si 0.699 0.354 0.169
Si 0.401 0.509 0.741
Si 0.898 0.827 0.070
Cu 0.760 0.742 0.665
Se 0.995 0.013 0.056
Se 0.901 0.315 0.324
Se 0.433 0.701 0.721
Cl 0.327 0.479 0.901
Cl 0.723 0.530 0.162
Cl 0.773 0.288 0.014
Cl 0.382 0.296 0.163
Cl 0.031 0.711 0.977
Cl 0.580 0.779 0.036
Cl 0.984 0.799 0.244
Cl 0.343 0.892 0.489
Cl 0.357 0.601 0.377
Cl 0.886 0.661 0.508
Cl 0.524 0.010 0.228
Cl 0.432 0.208 0.471
Cl 0.888 0.032 0.480
Cl 0.140 0.186 0.824
Cl 0.024 0.882 0.737
Cl 0.570 0.022 0.801
Cl 0.672 0.439 0.723
Cl 0.174 0.417 0.618
Na has 5 or 6 Se/Cl at 2.68–3.14 Å; Zn has 4 Se/Cl at 2.23–2.45 Å; Cu has 3 Se/Cl at 2.24–2.30 Å; Si has 4 Se/Cl at 2.03–2.24 Å.
By those neighbours, the Na polyhedra share corners, edges and faces with one another and form a three-dimensional network; no two Zn share an anion; no two Cu share an anion; no two Si share an anion. All the bonds between cations and anions together form a three-dimensional network.

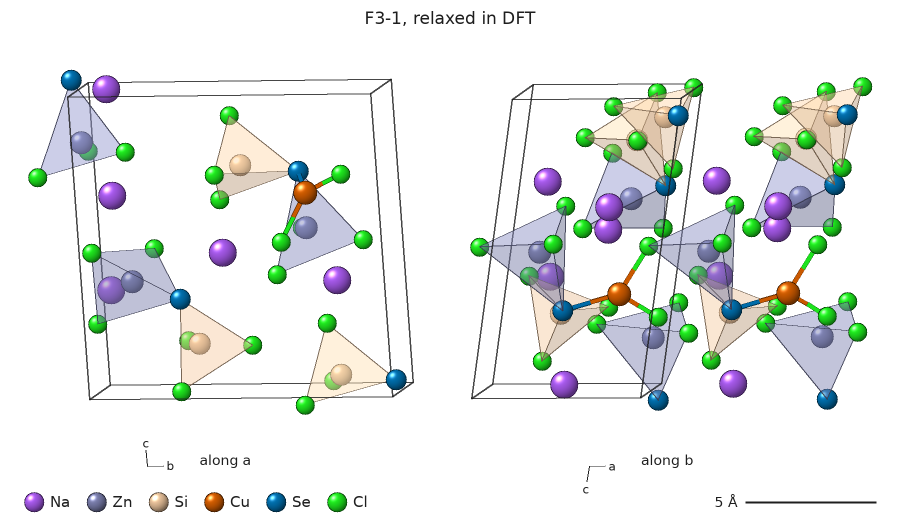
F3-1, relaxed in DFT, seen along a (left) and along b (right), with its conventional cell outlined. Polyhedra are drawn round Zn and Si, and the bonds of Na are left out.

Volume 26.12 Å³/atom. Energy +4.5 meV/atom above DFT's lowest, where the learned potential had +3.6 above its own lowest of these.
On the final k-mesh, 4×2×2, the largest force is 0.040 eV/Å.
The gap is 3.08 eV, and direct.
The valence top lies at k = (0.000, 0.000, 0.000) in the calculated cell's axes, and is 84% Cu d, 8% Cl p and 4% Se p. Its inverse masses along x, y and z are 0.01, 0.00 and 0.03 per electron mass.
The conduction bottom lies at k = (0.000, 0.000, 0.000) in the calculated cell's axes, and is 22% Cl s, 20% Si s, 14% Cl p, 12% Zn s and 11% Se s. Its inverse masses along x, y and z are 2.10, 1.96 and 2.00 per electron mass.
The relaxation and the bands in r²SCAN+rVV10 took 3206 s on 16 CPU cores (Intel(R) Xeon(R) Processor).
In our DFT code, on that code's own k-mesh, r²SCAN without rVV10 gives a gap of 3.13 eV and the hybrid with 34.5% exact exchange 6.19 eV. That share is 1/ε∞, with ε∞ = 2.90 from r²SCAN's linear response for F1-1, since this one's own ε∞ wasn't calculated. Adding the shift gives 6.14 eV.
The density of states per eV and atom, smeared by 0.1 eV, against the energy in eV from the valence top. An orbital's share counts only what lies in the atoms' spheres. Energies with no states are left out. Columns: total, Si s, Si p, Cl p, Cu d, Zn s, Zn d, Se p.
-7.2: 0.01 0.00 0.00 0.00 0.00 0.00 0.00 0.00
-7.0: 0.45 0.00 0.00 0.02 0.00 0.00 0.38 0.00
-6.8: 1.81 0.00 0.00 0.06 0.00 0.00 1.57 0.01
-6.6: 1.68 0.00 0.00 0.04 0.00 0.00 1.47 0.01
-6.4: 0.61 0.00 0.01 0.02 0.00 0.00 0.51 0.00
-6.2: 0.74 0.00 0.07 0.21 0.00 0.01 0.04 0.01
-6.0: 0.88 0.00 0.09 0.26 0.00 0.01 0.02 0.01
-5.8: 0.22 0.00 0.02 0.06 0.00 0.01 0.00 0.00
-5.6: 0.43 0.00 0.01 0.10 0.00 0.05 0.02 0.02
-5.4: 0.52 0.00 0.02 0.12 0.00 0.05 0.02 0.03
-5.2: 0.46 0.00 0.02 0.10 0.00 0.01 0.02 0.03
-5.0: 0.32 0.00 0.02 0.08 0.00 0.01 0.01 0.02
-4.8: 0.10 0.00 0.00 0.03 0.00 0.00 0.00 0.00
-4.6: 0.39 0.00 0.00 0.12 0.00 0.00 0.01 0.01
-4.4: 0.95 0.00 0.00 0.32 0.00 0.00 0.01 0.01
-4.2: 0.98 0.00 0.00 0.33 0.01 0.00 0.02 0.02
-4.0: 0.92 0.00 0.00 0.31 0.01 0.00 0.02 0.02
-3.8: 0.91 0.00 0.00 0.31 0.01 0.00 0.02 0.02
-3.6: 0.94 0.00 0.00 0.33 0.01 0.00 0.02 0.02
-3.4: 1.14 0.00 0.00 0.41 0.01 0.00 0.03 0.03
-3.2: 1.36 0.00 0.01 0.50 0.01 0.00 0.03 0.04
-3.0: 1.22 0.00 0.01 0.44 0.01 0.00 0.03 0.05
-2.8: 1.30 0.00 0.01 0.46 0.01 0.00 0.03 0.06
-2.6: 1.10 0.00 0.00 0.40 0.02 0.00 0.03 0.04
-2.4: 1.06 0.00 0.00 0.38 0.02 0.00 0.04 0.05
-2.2: 0.46 0.00 0.00 0.15 0.02 0.00 0.02 0.03
-2.0: 0.38 0.00 0.00 0.11 0.01 0.00 0.02 0.05
-1.8: 0.49 0.00 0.00 0.09 0.01 0.00 0.02 0.12
-1.6: 0.36 0.00 0.00 0.06 0.00 0.00 0.02 0.11
-1.4: 0.32 0.00 0.00 0.03 0.00 0.00 0.01 0.12
-1.2: 0.20 0.00 0.00 0.02 0.00 0.00 0.00 0.08
-1.0: 0.01 0.00 0.00 0.00 0.00 0.00 0.00 0.00
-0.8: 0.27 0.00 0.00 0.01 0.23 0.00 0.00 0.00
-0.6: 0.57 0.00 0.00 0.02 0.49 0.00 0.00 0.00
-0.4: 0.10 0.00 0.00 0.00 0.08 0.00 0.00 0.00
-0.2: 0.27 0.00 0.00 0.01 0.19 0.00 0.00 0.01
0.0: 0.28 0.00 0.00 0.02 0.20 0.00 0.00 0.01
0.2: 0.03 0.00 0.00 0.00 0.02 0.00 0.00 0.00
3.0: 0.01 0.00 0.00 0.00 0.00 0.00 0.00 0.00
3.2: 0.02 0.00 0.00 0.00 0.00 0.00 0.00 0.00
3.4: 0.21 0.04 0.00 0.02 0.00 0.00 0.00 0.02
3.6: 0.28 0.05 0.00 0.03 0.00 0.01 0.00 0.02
3.8: 0.46 0.06 0.01 0.05 0.00 0.03 0.00 0.03
4.0: 0.37 0.03 0.02 0.04 0.00 0.04 0.00 0.02
4.2: 0.47 0.01 0.04 0.04 0.00 0.04 0.00 0.01
4.4: 0.54 0.00 0.04 0.04 0.00 0.04 0.00 0.01
4.6: 0.56 0.00 0.05 0.04 0.00 0.03 0.00 0.01
4.8: 0.67 0.00 0.06 0.05 0.00 0.03 0.00 0.02
5.0: 0.39 0.00 0.04 0.03 0.00 0.01 0.00 0.01
5.2: 0.48 0.00 0.04 0.03 0.00 0.01 0.00 0.02
5.4: 0.55 0.00 0.04 0.03 0.00 0.01 0.00 0.02
5.6: 0.48 0.00 0.03 0.03 0.00 0.01 0.00 0.02
5.8: 0.47 0.00 0.02 0.03 0.00 0.01 0.00 0.02
6.0: 0.47 0.00 0.01 0.03 0.00 0.01 0.00 0.01
6.2: 0.45 0.00 0.01 0.02 0.00 0.01 0.00 0.01
6.4: 0.47 0.00 0.01 0.02 0.00 0.00 0.00 0.01
6.6: 0.51 0.00 0.01 0.02 0.00 0.00 0.00 0.01
6.8: 0.47 0.00 0.01 0.02 0.00 0.00 0.00 0.01
7.0: 0.58 0.00 0.01 0.03 0.00 0.00 0.00 0.01
7.2: 0.66 0.00 0.01 0.03 0.00 0.00 0.00 0.01
7.4: 0.72 0.00 0.01 0.04 0.00 0.00 0.00 0.01

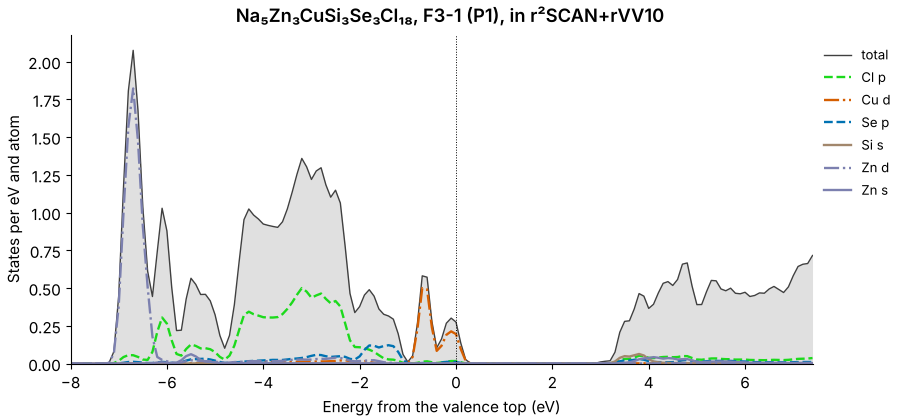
Density of states of F3-1, smeared by 0.1 eV. The gap on the k-mesh is 3.08 eV. The valence top has most weight on Cu d, and the conduction bottom on Cl s. No bands along a path were calculated for this cell of 33 atoms.

F3-3, an ordering of polymorph F3, has 33 atoms in the cell that was calculated.
Relaxed:
P1; a 6.485, b 11.413, c 11.791, α 92.5, β 97.5, γ 96.0
Na 0.772 0.350 0.939
Na 0.398 0.550 0.559
Na 0.803 0.679 0.960
Na 0.316 0.589 0.180
Na 0.109 0.255 0.328
Zn 0.745 0.477 0.301
Zn 0.149 0.156 0.961
Zn 0.297 0.636 0.844
Si 0.290 0.844 0.637
Si 0.624 0.263 0.499
Si 0.062 0.931 0.157
Cu 0.620 0.969 0.970
Se 0.979 0.951 0.971
Se 0.089 0.685 0.675
Se 0.602 0.273 0.312
Cl 0.710 0.105 0.549
Cl 0.268 0.854 0.463
Cl 0.210 0.998 0.701
Cl 0.603 0.838 0.694
Cl 0.903 0.019 0.267
Cl 0.371 0.975 0.212
Cl 0.990 0.755 0.190
Cl 0.653 0.499 0.107
Cl 0.614 0.628 0.385
Cl 0.101 0.494 0.349
Cl 0.453 0.785 0.984
Cl 0.557 0.530 0.796
Cl 0.103 0.536 0.962
Cl 0.006 0.234 0.806
Cl 0.077 0.274 0.107
Cl 0.503 0.145 0.969
Cl 0.337 0.278 0.557
Cl 0.820 0.397 0.588
Na has 5 or 6 Se/Cl at 2.60–3.30 Å (uncounted ones from 3.38); Zn has 4 Se/Cl at 2.21–2.49 Å; Cu has 3 Se/Cl at 2.21–2.36 Å; Si has 4 Se/Cl at 2.03–2.22 Å.
By those neighbours, the Na polyhedra share corners, edges and faces with one another and form sheets; no two Zn share an anion; no two Cu share an anion; no two Si share an anion. All the bonds between cations and anions together form a three-dimensional network.
Volume 26.03 Å³/atom. Energy +12.0 meV/atom above DFT's lowest, where the learned potential had +10.7 above its own lowest of these.
On the final k-mesh, 4×2×2, the largest force is 0.031 eV/Å.
The gap is 3.02 eV, and direct to within 0.005 eV.
The valence top lies at k = (0.000, 0.500, 0.000) in the calculated cell's axes, and is 81% Cu d, 8% Cl p and 7% Se p. Its inverse masses along x, y and z are 0.06, 0.02 and 0.02 per electron mass.
The conduction bottom lies at k = (0.000, 0.000, 0.000) in the calculated cell's axes, and is 22% Cl s, 19% Si s, 14% Cl p, 13% Zn s and 11% Se s. Its inverse masses along x, y and z are 2.16, 2.08 and 1.90 per electron mass.
The relaxation and the bands in r²SCAN+rVV10 took 5034 s on 16 CPU cores (AMD EPYC).
In our DFT code, on that code's own k-mesh, r²SCAN without rVV10 gives a gap of 3.07 eV and the hybrid with 34.5% exact exchange 6.07 eV. That share is 1/ε∞, with ε∞ = 2.90 from r²SCAN's linear response for F1-1, since this one's own ε∞ wasn't calculated. Adding the shift gives 6.02 eV.

S10, an ordered state, has 33 atoms in the cell that was calculated.
Its relaxation, from the learned potential's structure, with the volume in Å³/atom, the pressure in GPa, the largest force in eV/Å and the energy in meV/atom above the last step's:
25.981 +0.10 0.366 +1.11
25.464 +0.36 0.376 +0.84
25.528 +0.07 0.021 0.00
Relaxed:
P1; a 6.719, b 10.006, c 12.812, α 96.7, β 99.4, γ 92.4
Na 0.439 0.875 0.278
Na 0.832 0.421 0.683
Na 0.717 0.876 0.600
Na 0.174 0.072 0.500
Na 0.272 0.353 0.373
Zn 0.738 0.207 0.426
Zn 0.993 0.967 0.138
Zn 0.211 0.849 0.682
Si 0.525 0.680 0.853
Si 0.720 0.506 0.313
Si 0.005 0.240 0.972
Cu 0.431 0.989 0.972
Se 0.087 0.027 0.972
Se 0.525 0.889 0.809
Se 0.647 0.291 0.257
Cl 0.604 0.617 0.195
Cl 0.457 0.537 0.720
Cl 0.797 0.637 0.932
Cl 0.316 0.653 0.948
Cl 0.696 0.249 0.937
Cl 0.102 0.371 0.107
Cl 0.120 0.328 0.854
Cl 0.774 0.978 0.413
Cl 0.026 0.321 0.524
Cl 0.526 0.242 0.549
Cl 0.042 0.040 0.684
Cl 0.967 0.684 0.675
Cl 0.323 0.834 0.518
Cl 0.101 0.764 0.163
Cl 0.182 0.094 0.288
Cl 0.644 0.969 0.124
Cl 0.017 0.574 0.359
Cl 0.583 0.572 0.442
Na has 5 or 6 Se/Cl at 2.62–3.17 Å; Zn has 4 Se/Cl at 2.23–2.45 Å; Cu has 3 Se/Cl at 2.26–2.39 Å; Si has 4 Se/Cl at 2.03–2.23 Å.
By those neighbours, the Na polyhedra share corners, edges and faces with one another and form sheets; no two Zn share an anion; no two Cu share an anion; no two Si share an anion. All the bonds between cations and anions together form a three-dimensional network.

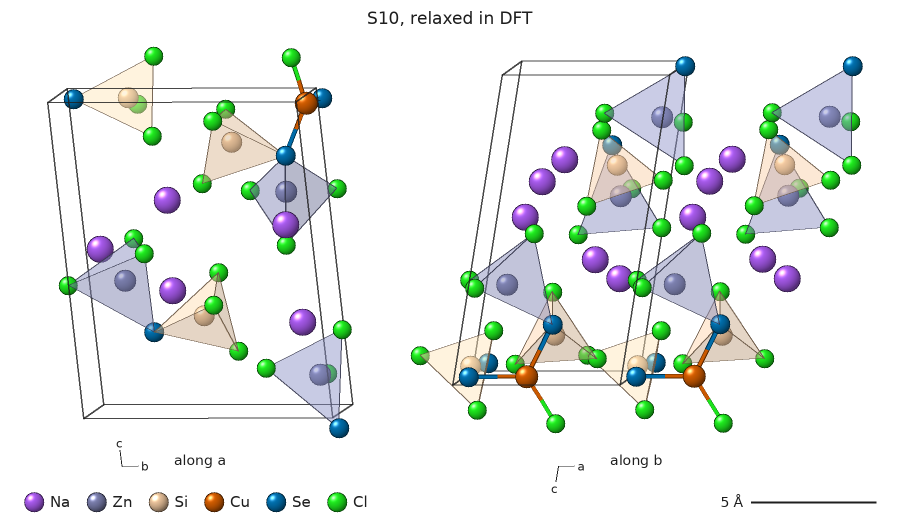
S10, relaxed in DFT, seen along a (left) and along b (right), with its conventional cell outlined. Polyhedra are drawn round Zn and Si, and the bonds of Na are left out.

Volume 25.53 Å³/atom. Energy +5.3 meV/atom above DFT's lowest, where the learned potential had +4.5 above its own lowest of these.
On the final k-mesh, 4×3×2, the largest force is 0.021 eV/Å.
The gap is 3.00 eV, and direct.
The valence top lies at k = (0.000, 0.000, 0.000) in the calculated cell's axes, and is 79% Cu d, 11% Se p and 6% Cl p. Its inverse masses along x, y and z are 0.26, 0.00 and 0.09 per electron mass.
The conduction bottom lies at k = (0.000, 0.000, 0.000) in the calculated cell's axes, and is 21% Cl s, 16% Si s, 16% Zn s, 12% Se s and 12% Cl p. Its inverse masses along x, y and z are 2.26, 2.05 and 2.00 per electron mass.
The relaxation and the bands in r²SCAN+rVV10 took 2924 s on 16 CPU cores (AMD EPYC).
In our DFT code, on that code's own k-mesh, r²SCAN without rVV10 gives a gap of 3.05 eV and the hybrid with 34.5% exact exchange 5.97 eV. That share is 1/ε∞, with ε∞ = 2.90 from r²SCAN's linear response for F1-1, since this one's own ε∞ wasn't calculated. Adding the shift gives 5.92 eV.
The density of states per eV and atom, smeared by 0.1 eV, against the energy in eV from the valence top. An orbital's share counts only what lies in the atoms' spheres. Energies with no states are left out. Columns: total, Si s, Si p, Cl p, Cu d, Zn s, Zn d, Se p.
-7.0: 0.28 0.00 0.00 0.01 0.00 0.00 0.24 0.00
-6.8: 1.71 0.00 0.00 0.05 0.00 0.00 1.48 0.01
-6.6: 1.94 0.00 0.00 0.05 0.00 0.00 1.72 0.01
-6.4: 0.66 0.00 0.01 0.03 0.00 0.00 0.54 0.00
-6.2: 0.66 0.00 0.06 0.19 0.00 0.00 0.04 0.01
-6.0: 0.85 0.00 0.09 0.26 0.00 0.01 0.02 0.01
-5.8: 0.26 0.00 0.03 0.08 0.00 0.00 0.00 0.00
-5.6: 0.29 0.00 0.01 0.07 0.00 0.03 0.01 0.02
-5.4: 0.65 0.00 0.03 0.15 0.00 0.06 0.02 0.04
-5.2: 0.66 0.00 0.03 0.15 0.00 0.04 0.02 0.04
-5.0: 0.20 0.00 0.01 0.04 0.00 0.01 0.01 0.01
-4.8: 0.01 0.00 0.00 0.00 0.00 0.00 0.00 0.00
-4.6: 0.29 0.00 0.00 0.09 0.00 0.00 0.01 0.01
-4.4: 0.88 0.00 0.00 0.29 0.00 0.00 0.01 0.02
-4.2: 0.91 0.00 0.00 0.30 0.00 0.00 0.01 0.02
-4.0: 0.98 0.00 0.00 0.32 0.00 0.00 0.02 0.03
-3.8: 1.02 0.00 0.00 0.34 0.01 0.00 0.02 0.03
-3.6: 1.02 0.00 0.00 0.35 0.01 0.00 0.02 0.03
-3.4: 1.12 0.00 0.01 0.39 0.01 0.00 0.02 0.04
-3.2: 1.29 0.00 0.01 0.46 0.01 0.00 0.03 0.05
-3.0: 1.22 0.00 0.01 0.44 0.02 0.00 0.03 0.05
-2.8: 1.16 0.00 0.00 0.42 0.02 0.00 0.03 0.05
-2.6: 0.97 0.00 0.00 0.33 0.02 0.00 0.03 0.05
-2.4: 1.02 0.00 0.00 0.36 0.03 0.00 0.04 0.05
-2.2: 0.83 0.00 0.00 0.29 0.02 0.00 0.03 0.05
-2.0: 0.63 0.00 0.00 0.19 0.02 0.00 0.02 0.07
-1.8: 0.53 0.00 0.00 0.12 0.01 0.00 0.02 0.11
-1.6: 0.29 0.00 0.00 0.06 0.01 0.00 0.01 0.07
-1.4: 0.17 0.00 0.00 0.02 0.00 0.00 0.00 0.06
-1.2: 0.19 0.00 0.00 0.02 0.00 0.00 0.00 0.07
-1.0: 0.03 0.00 0.00 0.00 0.02 0.00 0.00 0.00
-0.8: 0.37 0.00 0.00 0.01 0.33 0.00 0.00 0.00
-0.6: 0.49 0.00 0.00 0.01 0.42 0.00 0.00 0.00
-0.4: 0.04 0.00 0.00 0.00 0.03 0.00 0.00 0.00
-0.2: 0.27 0.00 0.00 0.01 0.18 0.00 0.00 0.02
0.0: 0.31 0.00 0.00 0.01 0.20 0.00 0.00 0.03
0.2: 0.02 0.00 0.00 0.00 0.01 0.00 0.00 0.00
3.0: 0.01 0.00 0.00 0.00 0.00 0.00 0.00 0.00
3.2: 0.04 0.01 0.00 0.00 0.00 0.00 0.00 0.00
3.4: 0.28 0.05 0.00 0.03 0.00 0.01 0.00 0.02
3.6: 0.32 0.06 0.00 0.04 0.00 0.01 0.00 0.02
3.8: 0.37 0.05 0.01 0.04 0.00 0.02 0.00 0.03
4.0: 0.36 0.02 0.02 0.03 0.00 0.04 0.00 0.01
4.2: 0.53 0.01 0.03 0.04 0.00 0.07 0.00 0.01
4.4: 0.50 0.00 0.04 0.04 0.00 0.04 0.00 0.01
4.6: 0.53 0.00 0.06 0.04 0.00 0.01 0.00 0.02
4.8: 0.57 0.00 0.06 0.04 0.00 0.01 0.00 0.02
5.0: 0.55 0.00 0.06 0.04 0.00 0.02 0.00 0.02
5.2: 0.40 0.00 0.04 0.03 0.00 0.01 0.00 0.01
5.4: 0.37 0.00 0.03 0.02 0.00 0.01 0.00 0.01
5.6: 0.40 0.00 0.02 0.03 0.00 0.01 0.00 0.01
5.8: 0.41 0.00 0.02 0.02 0.00 0.01 0.00 0.01
6.0: 0.45 0.00 0.01 0.02 0.00 0.01 0.00 0.01
6.2: 0.52 0.00 0.01 0.03 0.00 0.00 0.00 0.01
6.4: 0.53 0.00 0.01 0.03 0.00 0.00 0.00 0.01
6.6: 0.54 0.00 0.01 0.03 0.00 0.01 0.00 0.01
6.8: 0.61 0.00 0.01 0.03 0.00 0.01 0.00 0.01
7.0: 0.65 0.00 0.01 0.03 0.00 0.00 0.00 0.01
7.2: 0.65 0.00 0.01 0.03 0.00 0.00 0.00 0.01

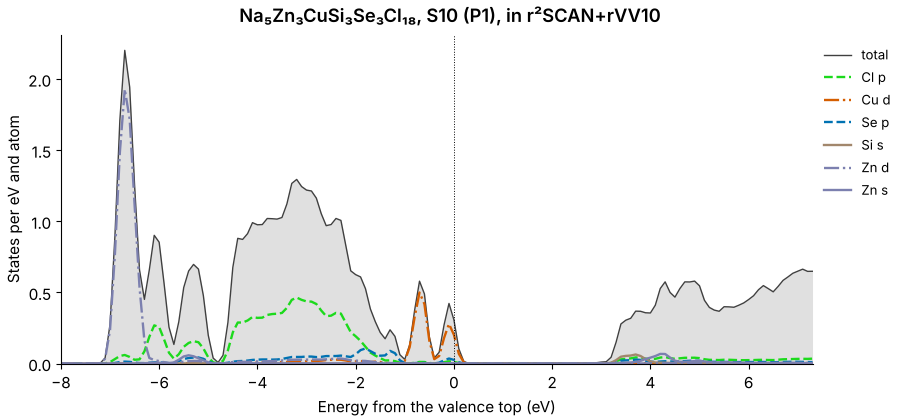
Density of states of S10, smeared by 0.1 eV. The gap on the k-mesh is 3.00 eV. The valence top has most weight on Cu d, and the conduction bottom on Cl s. No bands along a path were calculated for this cell of 33 atoms.

S11, an ordered state, has 33 atoms in the cell that was calculated.
Its relaxation, from the learned potential's structure, with the volume in Å³/atom, the pressure in GPa, the largest force in eV/Å and the energy in meV/atom above the last step's:
25.818 +0.11 0.359 +1.14
25.305 +0.38 0.369 +0.85
25.335 +0.08 0.025 0.00
Relaxed:
P1; a 6.724, b 9.931, c 12.792, α 95.7, β 99.0, γ 94.2
Na 0.437 0.873 0.275
Na 0.843 0.417 0.677
Na 0.717 0.890 0.596
Na 0.186 0.076 0.491
Na 0.136 0.361 0.319
Zn 0.741 0.205 0.429
Zn 0.995 0.960 0.134
Zn 0.211 0.847 0.673
Si 0.520 0.680 0.848
Si 0.675 0.504 0.313
Si 0.020 0.234 0.965
Cu 0.437 0.985 0.965
Se 0.093 0.020 0.966
Se 0.525 0.890 0.801
Se 0.678 0.289 0.256
Cl 0.566 0.610 0.190
Cl 0.455 0.534 0.717
Cl 0.787 0.640 0.931
Cl 0.304 0.653 0.941
Cl 0.713 0.246 0.939
Cl 0.138 0.370 0.096
Cl 0.130 0.322 0.844
Cl 0.783 0.976 0.404
Cl 0.044 0.323 0.516
Cl 0.557 0.219 0.564
Cl 0.058 0.042 0.676
Cl 0.954 0.685 0.669
Cl 0.326 0.833 0.509
Cl 0.092 0.756 0.165
Cl 0.194 0.095 0.278
Cl 0.647 0.966 0.118
Cl 0.946 0.607 0.382
Cl 0.487 0.533 0.426
Na has 5 or 6 Se/Cl at 2.64–3.09 Å; Zn has 4 Se/Cl at 2.23–2.46 Å; Cu has 3 Se/Cl at 2.27–2.39 Å; Si has 4 Se/Cl at 2.03–2.23 Å.
By those neighbours, the Na polyhedra share corners and edges with one another and form sheets; no two Zn share an anion; no two Cu share an anion; no two Si share an anion. All the bonds between cations and anions together form a three-dimensional network.

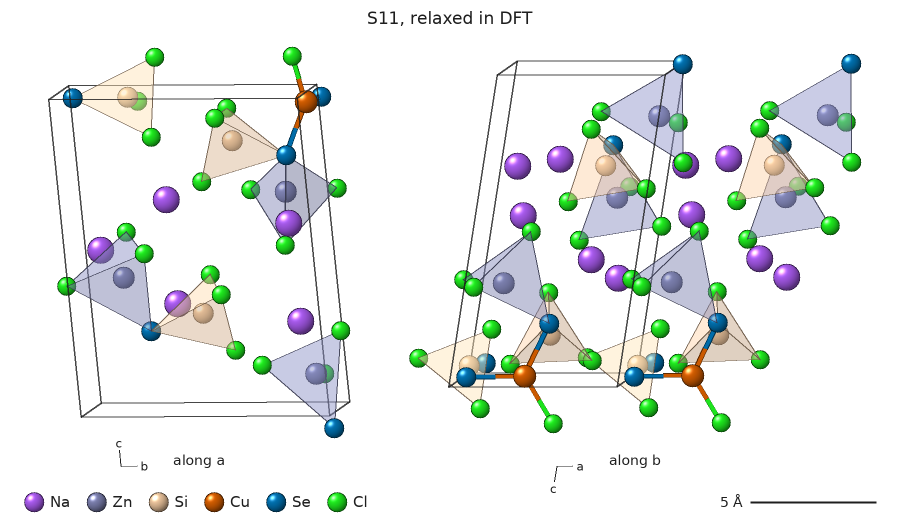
S11, relaxed in DFT, seen along a (left) and along b (right), with its conventional cell outlined. Polyhedra are drawn round Zn and Si, and the bonds of Na are left out.

Volume 25.34 Å³/atom. Energy +5.2 meV/atom above DFT's lowest, where the learned potential had +4.7 above its own lowest of these.
On the final k-mesh, 4×3×2, the largest force is 0.023 eV/Å.
The gap is 3.00 eV, and direct.
The valence top lies at k = (0.000, 0.000, 0.000) in the calculated cell's axes, and is 79% Cu d, 11% Se p and 6% Cl p. Its inverse masses along x, y and z are 0.32, 0.00 and 0.07 per electron mass.
The conduction bottom lies at k = (0.000, 0.000, 0.000) in the calculated cell's axes, and is 20% Cl s, 17% Si s, 16% Zn s, 12% Cl p and 12% Se s. Its inverse masses along x, y and z are 2.13, 1.97 and 1.86 per electron mass.
The relaxation and the bands in r²SCAN+rVV10 took 3015 s on 16 CPU cores (AMD EPYC).
In our DFT code, on that code's own k-mesh, r²SCAN without rVV10 gives a gap of 3.05 eV and the hybrid with 34.5% exact exchange 5.95 eV. That share is 1/ε∞, with ε∞ = 2.90 from r²SCAN's linear response for F1-1, since this one's own ε∞ wasn't calculated. Adding the shift gives 5.90 eV.
The density of states per eV and atom, smeared by 0.1 eV, against the energy in eV from the valence top. An orbital's share counts only what lies in the atoms' spheres. Energies with no states are left out. Columns: total, Si s, Si p, Cl p, Cu d, Zn s, Zn d, Se p.
-7.0: 0.07 0.00 0.00 0.00 0.00 0.00 0.06 0.00
-6.8: 1.29 0.00 0.00 0.05 0.00 0.00 1.11 0.01
-6.6: 2.42 0.00 0.01 0.06 0.00 0.00 2.14 0.02
-6.4: 0.80 0.00 0.01 0.03 0.00 0.00 0.69 0.00
-6.2: 0.74 0.00 0.07 0.21 0.00 0.00 0.04 0.01
-6.0: 0.72 0.00 0.07 0.21 0.00 0.00 0.02 0.01
-5.8: 0.32 0.00 0.03 0.09 0.00 0.00 0.01 0.00
-5.6: 0.23 0.00 0.01 0.05 0.00 0.01 0.01 0.02
-5.4: 0.58 0.00 0.02 0.13 0.00 0.05 0.02 0.04
-5.2: 0.68 0.00 0.03 0.15 0.00 0.05 0.02 0.04
-5.0: 0.33 0.00 0.01 0.07 0.00 0.02 0.01 0.02
-4.8: 0.01 0.00 0.00 0.00 0.00 0.00 0.00 0.00
-4.6: 0.24 0.00 0.00 0.08 0.00 0.00 0.00 0.01
-4.4: 0.81 0.00 0.00 0.27 0.00 0.00 0.01 0.02
-4.2: 0.89 0.00 0.00 0.30 0.00 0.00 0.01 0.02
-4.0: 0.98 0.00 0.00 0.32 0.01 0.00 0.01 0.03
-3.8: 1.07 0.00 0.00 0.36 0.01 0.00 0.02 0.03
-3.6: 0.95 0.00 0.00 0.33 0.01 0.00 0.02 0.03
-3.4: 1.05 0.00 0.01 0.37 0.01 0.00 0.02 0.04
-3.2: 1.20 0.00 0.01 0.43 0.01 0.00 0.02 0.04
-3.0: 1.20 0.00 0.01 0.43 0.02 0.00 0.03 0.05
-2.8: 1.22 0.00 0.00 0.43 0.02 0.00 0.03 0.05
-2.6: 0.99 0.00 0.00 0.34 0.03 0.00 0.03 0.06
-2.4: 0.96 0.00 0.00 0.33 0.03 0.00 0.03 0.06
-2.2: 1.04 0.00 0.00 0.37 0.02 0.00 0.03 0.05
-2.0: 0.68 0.00 0.00 0.23 0.02 0.00 0.02 0.05
-1.8: 0.49 0.00 0.00 0.11 0.01 0.00 0.02 0.09
-1.6: 0.39 0.00 0.00 0.07 0.01 0.00 0.01 0.09
-1.4: 0.16 0.00 0.00 0.02 0.00 0.00 0.00 0.05
-1.2: 0.19 0.00 0.00 0.02 0.00 0.00 0.00 0.07
-1.0: 0.03 0.00 0.00 0.00 0.02 0.00 0.00 0.00
-0.8: 0.36 0.00 0.00 0.01 0.32 0.00 0.00 0.00
-0.6: 0.49 0.00 0.00 0.01 0.42 0.00 0.00 0.00
-0.4: 0.04 0.00 0.00 0.00 0.04 0.00 0.00 0.00
-0.2: 0.28 0.00 0.00 0.01 0.19 0.00 0.00 0.02
0.0: 0.30 0.00 0.00 0.01 0.20 0.00 0.00 0.03
0.2: 0.01 0.00 0.00 0.00 0.01 0.00 0.00 0.00
3.0: 0.01 0.00 0.00 0.00 0.00 0.00 0.00 0.00
3.2: 0.09 0.01 0.00 0.01 0.00 0.00 0.00 0.01
3.4: 0.23 0.04 0.00 0.03 0.00 0.00 0.00 0.02
3.6: 0.21 0.03 0.00 0.02 0.00 0.01 0.00 0.01
3.8: 0.40 0.05 0.01 0.04 0.00 0.02 0.00 0.03
4.0: 0.39 0.03 0.01 0.04 0.00 0.04 0.00 0.02
4.2: 0.56 0.01 0.04 0.05 0.00 0.06 0.00 0.02
4.4: 0.55 0.01 0.04 0.04 0.00 0.05 0.00 0.02
4.6: 0.57 0.00 0.06 0.04 0.00 0.02 0.00 0.02
4.8: 0.49 0.00 0.05 0.04 0.00 0.01 0.00 0.02
5.0: 0.41 0.00 0.04 0.03 0.00 0.01 0.00 0.01
5.2: 0.42 0.00 0.04 0.03 0.00 0.01 0.00 0.01
5.4: 0.44 0.00 0.04 0.03 0.00 0.01 0.00 0.01
5.6: 0.42 0.00 0.03 0.03 0.00 0.01 0.00 0.01
5.8: 0.38 0.00 0.02 0.02 0.00 0.01 0.00 0.01
6.0: 0.43 0.00 0.01 0.02 0.00 0.01 0.00 0.01
6.2: 0.44 0.00 0.01 0.02 0.00 0.00 0.00 0.01
6.4: 0.52 0.00 0.01 0.02 0.00 0.01 0.00 0.01
6.6: 0.57 0.00 0.01 0.03 0.00 0.01 0.00 0.01
6.8: 0.64 0.00 0.01 0.03 0.00 0.01 0.00 0.01
7.0: 0.62 0.00 0.01 0.03 0.00 0.00 0.00 0.01
7.2: 0.61 0.00 0.01 0.03 0.00 0.00 0.00 0.01
7.4: 0.70 0.00 0.01 0.04 0.00 0.00 0.00 0.01

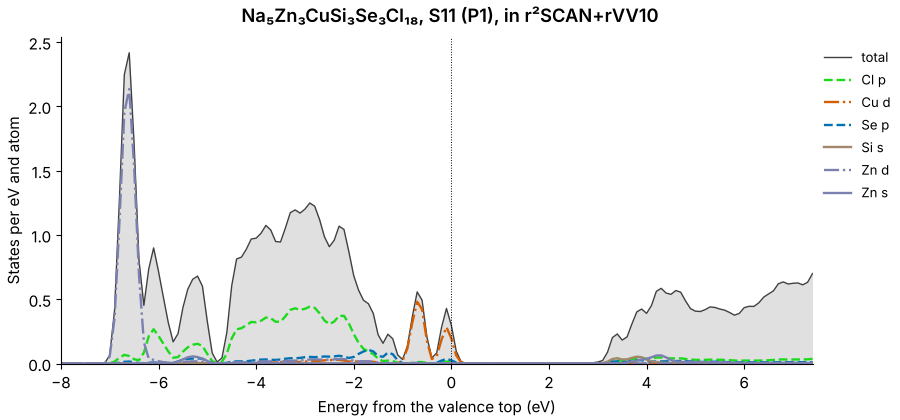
Density of states of S11, smeared by 0.1 eV. The gap on the k-mesh is 3.00 eV. The valence top has most weight on Cu d, and the conduction bottom on Cl s. No bands along a path were calculated for this cell of 33 atoms.

S13, an ordered state, has 33 atoms in the cell that was calculated.
Its relaxation, from the learned potential's structure, with the volume in Å³/atom, the pressure in GPa, the largest force in eV/Å and the energy in meV/atom above the last step's:
25.843 +0.09 0.319 +1.03
25.330 +0.37 0.319 +0.87
25.466 +0.08 0.023 0.00
Relaxed:
P1; a 9.444, b 10.176, c 10.505, α 67.5, β 83.9, γ 64.6
Na 0.874 0.334 0.304
Na 0.884 0.001 0.977
Na 0.184 0.167 0.006
Na 0.858 0.667 0.635
Na 0.136 0.875 0.683
Zn 0.134 0.892 0.286
Zn 0.126 0.570 0.932
Zn 0.113 0.264 0.583
Si 0.525 0.486 0.815
Si 0.524 0.173 0.476
Si 0.536 0.807 0.160
Cu 0.190 0.493 0.296
Se 0.367 0.937 0.276
Se 0.354 0.620 0.928
Se 0.315 0.363 0.516
Cl 0.053 0.790 0.494
Cl 0.750 0.805 0.188
Cl 0.483 0.584 0.606
Cl 0.544 0.948 0.589
Cl 0.882 0.476 0.498
Cl 0.126 0.438 0.801
Cl 0.101 0.418 0.153
Cl 0.739 0.478 0.855
Cl 0.545 0.199 0.274
Cl 0.572 0.576 0.220
Cl 0.935 0.132 0.154
Cl 0.132 0.112 0.463
Cl 0.092 0.099 0.802
Cl 0.720 0.180 0.536
Cl 0.485 0.907 0.950
Cl 0.563 0.253 0.878
Cl 0.907 0.803 0.842
Cl 0.135 0.749 0.161
Na has 5 or 6 Se/Cl at 2.61–3.14 Å; Zn has 4 Se/Cl at 2.24–2.45 Å; Cu has 3 Se/Cl at 2.29–2.32 Å; Si has 4 Se/Cl at 2.04–2.23 Å.
By those neighbours, the Na polyhedra share corners and edges with one another and form sheets; no two Zn share an anion; no two Cu share an anion; no two Si share an anion. All the bonds between cations and anions together form a three-dimensional network.

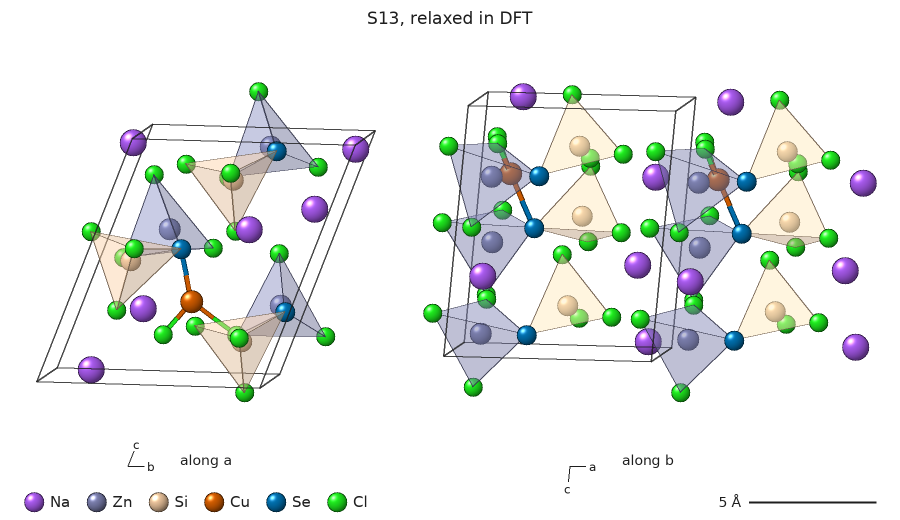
S13, relaxed in DFT, seen along a (left) and along b (right), with its conventional cell outlined. Polyhedra are drawn round Zn and Si, and the bonds of Na are left out.

Volume 25.47 Å³/atom. Energy +6.2 meV/atom above DFT's lowest, where the learned potential had +5.5 above its own lowest of these.
On the final k-mesh, 3×3×3, the largest force is 0.024 eV/Å.
The gap is 2.95 eV, and direct.
The valence top lies at k = (0.000, 0.000, 0.000) in the calculated cell's axes, and is 86% Cu d, 7% Cl p and 4% Se p. Its inverse masses along x, y and z are 0.03, 0.12 and 0.07 per electron mass.
The conduction bottom lies at k = (0.000, 0.000, 0.000) in the calculated cell's axes, and is 23% Cl s, 18% Si s, 16% Zn s, 12% Cl p and 10% Se p. Its inverse masses along x, y and z are 2.04, 2.26 and 2.02 per electron mass.
The relaxation and the bands in r²SCAN+rVV10 took 8266 s on 16 CPU cores (Intel(R) Xeon(R) Processor).
In our DFT code, on that code's own k-mesh, r²SCAN without rVV10 gives a gap of 3.00 eV and the hybrid with 34.5% exact exchange 6.15 eV. That share is 1/ε∞, with ε∞ = 2.90 from r²SCAN's linear response for F1-1, since this one's own ε∞ wasn't calculated. Adding the shift gives 6.10 eV.
The density of states per eV and atom, smeared by 0.1 eV, against the energy in eV from the valence top. An orbital's share counts only what lies in the atoms' spheres. Energies with no states are left out. Columns: total, Si s, Si p, Cl p, Cu d, Zn d, Se p.
-7.2: 0.03 0.00 0.00 0.00 0.00 0.03 0.00
-7.0: 0.73 0.00 0.00 0.03 0.00 0.62 0.00
-6.8: 2.32 0.00 0.01 0.07 0.00 2.01 0.02
-6.6: 1.41 0.00 0.00 0.03 0.00 1.26 0.01
-6.4: 0.38 0.00 0.03 0.09 0.00 0.07 0.00
-6.2: 0.96 0.00 0.09 0.29 0.00 0.02 0.01
-6.0: 0.54 0.00 0.05 0.17 0.00 0.01 0.00
-5.8: 0.37 0.00 0.01 0.08 0.00 0.02 0.02
-5.6: 0.39 0.00 0.01 0.08 0.00 0.02 0.02
-5.4: 0.30 0.00 0.01 0.07 0.00 0.01 0.02
-5.2: 0.49 0.00 0.02 0.11 0.00 0.02 0.03
-5.0: 0.28 0.00 0.01 0.07 0.00 0.01 0.01
-4.8: 0.21 0.00 0.00 0.06 0.00 0.01 0.00
-4.6: 0.59 0.00 0.00 0.19 0.00 0.01 0.01
-4.4: 1.07 0.00 0.00 0.37 0.01 0.01 0.01
-4.2: 0.92 0.00 0.00 0.31 0.01 0.02 0.02
-4.0: 0.88 0.00 0.00 0.29 0.01 0.02 0.02
-3.8: 1.05 0.00 0.00 0.36 0.01 0.02 0.03
-3.6: 1.07 0.00 0.00 0.39 0.01 0.02 0.03
-3.4: 1.28 0.00 0.00 0.47 0.01 0.02 0.03
-3.2: 1.33 0.00 0.01 0.48 0.01 0.03 0.04
-3.0: 1.11 0.00 0.01 0.39 0.01 0.03 0.04
-2.8: 1.11 0.00 0.00 0.40 0.01 0.04 0.04
-2.6: 0.89 0.00 0.00 0.33 0.01 0.03 0.03
-2.4: 0.84 0.00 0.00 0.30 0.02 0.03 0.04
-2.2: 0.65 0.00 0.00 0.22 0.01 0.02 0.05
-2.0: 0.21 0.00 0.00 0.05 0.01 0.01 0.04
-1.8: 0.47 0.00 0.00 0.07 0.01 0.02 0.13
-1.6: 0.30 0.00 0.00 0.04 0.00 0.01 0.10
-1.4: 0.43 0.00 0.00 0.03 0.00 0.01 0.17
-1.2: 0.14 0.00 0.00 0.01 0.00 0.00 0.05
-0.8: 0.09 0.00 0.00 0.00 0.08 0.00 0.00
-0.6: 0.64 0.00 0.00 0.01 0.56 0.00 0.00
-0.4: 0.20 0.00 0.00 0.01 0.17 0.00 0.00
-0.2: 0.28 0.00 0.00 0.01 0.20 0.00 0.01
0.0: 0.28 0.00 0.00 0.01 0.21 0.00 0.01
0.2: 0.03 0.00 0.00 0.00 0.02 0.00 0.00
3.0: 0.01 0.00 0.00 0.00 0.00 0.00 0.00
3.2: 0.07 0.01 0.00 0.01 0.00 0.00 0.01
3.4: 0.36 0.06 0.00 0.04 0.00 0.00 0.03
3.6: 0.48 0.07 0.01 0.06 0.00 0.00 0.03
3.8: 0.37 0.03 0.02 0.04 0.00 0.00 0.02
4.0: 0.35 0.01 0.02 0.03 0.00 0.00 0.01
4.2: 0.39 0.00 0.04 0.03 0.00 0.00 0.00
4.4: 0.31 0.00 0.03 0.02 0.00 0.00 0.01
4.6: 0.58 0.00 0.06 0.04 0.00 0.00 0.02
4.8: 0.65 0.00 0.06 0.04 0.00 0.00 0.02
5.0: 0.60 0.00 0.06 0.04 0.00 0.00 0.02
5.2: 0.46 0.00 0.04 0.03 0.00 0.00 0.02
5.4: 0.38 0.00 0.02 0.02 0.00 0.00 0.01
5.6: 0.43 0.00 0.02 0.03 0.00 0.00 0.01
5.8: 0.42 0.00 0.01 0.02 0.00 0.00 0.01
6.0: 0.55 0.00 0.01 0.03 0.00 0.00 0.01
6.2: 0.63 0.00 0.01 0.04 0.00 0.00 0.01
6.4: 0.51 0.00 0.01 0.03 0.00 0.00 0.01
6.6: 0.49 0.00 0.01 0.03 0.00 0.00 0.01
6.8: 0.58 0.00 0.01 0.03 0.00 0.00 0.01
7.0: 0.63 0.00 0.01 0.03 0.00 0.00 0.01
7.2: 0.60 0.00 0.01 0.03 0.00 0.00 0.01

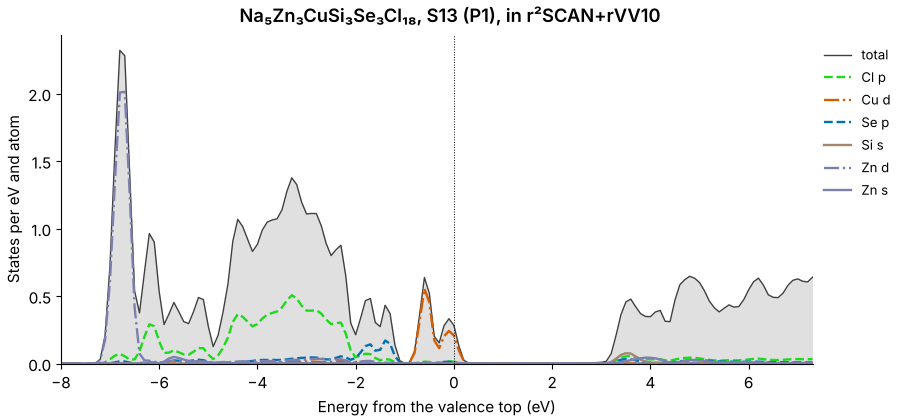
Density of states of S13, smeared by 0.1 eV. The gap on the k-mesh is 2.95 eV. The valence top has most weight on Cu d, and the conduction bottom on Cl s. No bands along a path were calculated for this cell of 33 atoms.

S16, an ordered state, has 33 atoms in the cell that was calculated.
Relaxed:
P1; a 7.048, b 11.311, c 11.989, α 111.4, β 97.4, γ 95.3
Na 0.850 0.469 0.645
Na 0.398 0.851 0.297
Na 0.251 0.445 0.056
Na 0.025 0.136 0.504
Na 0.832 0.656 0.993
Zn 0.811 0.702 0.295
Zn 0.547 0.138 0.684
Zn 0.332 0.469 0.756
Si 0.271 0.863 0.679
Si 0.060 0.063 0.102
Si 0.609 0.421 0.320
Cu 0.318 0.099 0.901
Se 0.818 0.592 0.432
Se 0.541 0.995 0.795
Se 0.055 0.169 0.980
Cl 0.073 0.674 0.196
Cl 0.785 0.915 0.366
Cl 0.374 0.066 0.494
Cl 0.039 0.946 0.639
Cl 0.334 0.743 0.519
Cl 0.609 0.293 0.405
Cl 0.836 0.240 0.688
Cl 0.412 0.307 0.821
Cl 0.176 0.394 0.564
Cl 0.823 0.919 0.045
Cl 0.300 0.973 0.114
Cl 0.169 0.754 0.768
Cl 0.604 0.603 0.779
Cl 0.116 0.540 0.884
Cl 0.557 0.639 0.130
Cl 0.326 0.454 0.296
Cl 0.656 0.324 0.145
Cl 0.041 0.176 0.277
Na has 5 or 6 Se/Cl at 2.66–3.33 Å (uncounted ones from 3.37); Zn has 4 Se/Cl at 2.23–2.44 Å; Cu has 2 Se at 2.27–2.29 Å; Si has 4 Se/Cl at 2.04–2.25 Å.
By those neighbours, the Na polyhedra share corners and edges with one another and form sheets; the Zn polyhedra share corners with one another and form isolated groups; no two Cu share an anion; no two Si share an anion. All the bonds between cations and anions together form a three-dimensional network.
Volume 26.44 Å³/atom. Energy +8.6 meV/atom above DFT's lowest, where the learned potential had +5.8 above its own lowest of these.
On the final k-mesh, 4×3×2, the largest force is 0.026 eV/Å.
The gap is 3.45 eV, and the smallest direct one 3.48 eV.
The valence top lies at k = (0.500, 0.000, 0.500) in the calculated cell's axes, and is 69% Cu d, 22% Se p and 4% Cl p. Its inverse masses along x, y and z are 0.19, 0.02 and 0.03 per electron mass.
The conduction bottom lies at k = (0.000, 0.000, 0.000) in the calculated cell's axes, and is 22% Cl s, 18% Zn s, 18% Si s, 12% Cl p and 9% Se s. Its inverse masses along x, y and z are 1.98, 2.10 and 2.07 per electron mass.
The relaxation and the bands in r²SCAN+rVV10 took 3907 s on 16 CPU cores (Intel(R) Xeon(R) Processor @ 2.80GHz).
In our DFT code, on that code's own k-mesh, r²SCAN without rVV10 gives a gap of 3.51 eV and the hybrid with 34.5% exact exchange 6.18 eV. That share is 1/ε∞, with ε∞ = 2.90 from r²SCAN's linear response for F1-1, since this one's own ε∞ wasn't calculated. Adding the shift gives 6.12 eV.

S167, an ordered state, has 33 atoms in the cell that was calculated.
Relaxed:
P1; a 9.764, b 10.485, c 10.723, α 109.4, β 98.6, γ 109.1
Na 0.426 0.211 0.960
Na 0.247 0.782 0.892
Na 0.792 0.566 0.583
Na 0.612 0.142 0.592
Na 0.143 0.915 0.261
Zn 0.572 0.163 0.275
Zn 0.864 0.482 0.940
Zn 0.232 0.792 0.576
Si 0.573 0.776 0.694
Si 0.904 0.108 0.355
Si 0.218 0.454 0.044
Cu 0.936 0.498 0.222
Se 0.333 0.635 0.644
Se 0.660 0.987 0.316
Se 0.979 0.343 0.034
Cl 0.977 0.073 0.181
Cl 0.679 0.310 0.170
Cl 0.328 0.030 0.122
Cl 0.545 0.313 0.470
Cl 0.705 0.725 0.821
Cl 0.631 0.000 0.795
Cl 0.257 0.368 0.857
Cl 0.976 0.551 0.787
Cl 0.616 0.337 0.828
Cl 0.880 0.679 0.122
Cl 0.026 0.041 0.476
Cl 0.980 0.332 0.457
Cl 0.654 0.753 0.524
Cl 0.983 0.653 0.440
Cl 0.203 0.955 0.762
Cl 0.347 0.909 0.454
Cl 0.358 0.422 0.182
Cl 0.300 0.680 0.103
Na has 5 or 6 Se/Cl at 2.66–3.06 Å; Zn has 4 Se/Cl at 2.25–2.47 Å; Cu has 3 Se/Cl at 2.23–2.47 Å; Si has 4 Se/Cl at 2.04–2.21 Å.
By those neighbours, the Na polyhedra share corners and edges with one another and form sheets; no two Zn share an anion; no two Cu share an anion; no two Si share an anion. All the bonds between cations and anions together form a three-dimensional network.
Volume 28.38 Å³/atom. Energy +19.8 meV/atom above DFT's lowest, where the learned potential had +14.8 above its own lowest of these.
On the final k-mesh, 3×3×3, the largest force is 0.040 eV/Å.
The gap is 2.88 eV, and direct to within 0.005 eV.
The valence top lies at k = (0.333, 0.333, 0.333) in the calculated cell's axes, and is 83% Cu d, 8% Cl p and 4% Se p. Its inverse masses along x, y and z are 0.01, 0.03 and 0.01 per electron mass.
The conduction bottom lies at k = (0.000, 0.000, 0.000) in the calculated cell's axes, and is 22% Cl s, 21% Si s, 14% Zn s, 13% Cl p and 10% Se s. Its inverse masses along x, y and z are 2.26, 2.06 and 1.92 per electron mass.
The relaxation and the bands in r²SCAN+rVV10 took 3139 s on 16 CPU cores (AMD EPYC).
In our DFT code, on that code's own k-mesh, r²SCAN without rVV10 gives a gap of 2.93 eV and the hybrid with 34.5% exact exchange 5.94 eV. That share is 1/ε∞, with ε∞ = 2.90 from r²SCAN's linear response for F1-1, since this one's own ε∞ wasn't calculated. Adding the shift gives 5.89 eV.

S19, an ordered state of polymorph S20, has 33 atoms in the cell that was calculated.
Its relaxation, from the learned potential's structure, with the volume in Å³/atom, the pressure in GPa, the largest force in eV/Å and the energy in meV/atom above the last step's:
26.700 +0.09 0.302 +1.11
26.169 +0.35 0.303 +0.87
26.182 +0.09 0.025 0.00
Relaxed:
P1; a 6.605, b 10.801, c 12.632, α 96.4, β 105.1, γ 90.6
Na 0.498 0.905 0.330
Na 0.393 0.865 0.991
Na 0.696 0.015 0.691
Na 0.102 0.104 0.439
Na 0.204 0.346 0.274
Zn 0.665 0.308 0.479
Zn 0.013 0.948 0.129
Zn 0.242 0.818 0.647
Si 0.455 0.580 0.804
Si 0.733 0.520 0.286
Si 0.094 0.177 0.951
Cu 0.721 0.620 0.620
Se 0.960 0.987 0.939
Se 0.373 0.613 0.629
Se 0.684 0.319 0.290
Cl 0.631 0.561 0.128
Cl 0.537 0.402 0.821
Cl 0.699 0.694 0.905
Cl 0.208 0.615 0.873
Cl 0.411 0.198 0.010
Cl 0.973 0.311 0.047
Cl 0.010 0.232 0.796
Cl 0.751 0.102 0.502
Cl 0.887 0.442 0.607
Cl 0.330 0.317 0.493
Cl 0.394 0.959 0.791
Cl 0.887 0.807 0.630
Cl 0.307 0.904 0.499
Cl 0.204 0.776 0.149
Cl 0.232 0.095 0.254
Cl 0.710 0.939 0.179
Cl 0.042 0.582 0.341
Cl 0.576 0.633 0.379
Na has 4 to 6 Se/Cl at 2.64–3.21 Å; Zn has 4 Se/Cl at 2.25–2.44 Å; Cu has 3 Se/Cl at 2.23–2.33 Å; Si has 4 Se/Cl at 2.03–2.21 Å.
By those neighbours, the Na polyhedra share corners and edges with one another and form sheets; no two Zn share an anion; no two Cu share an anion; no two Si share an anion. All the bonds between cations and anions together form a three-dimensional network.

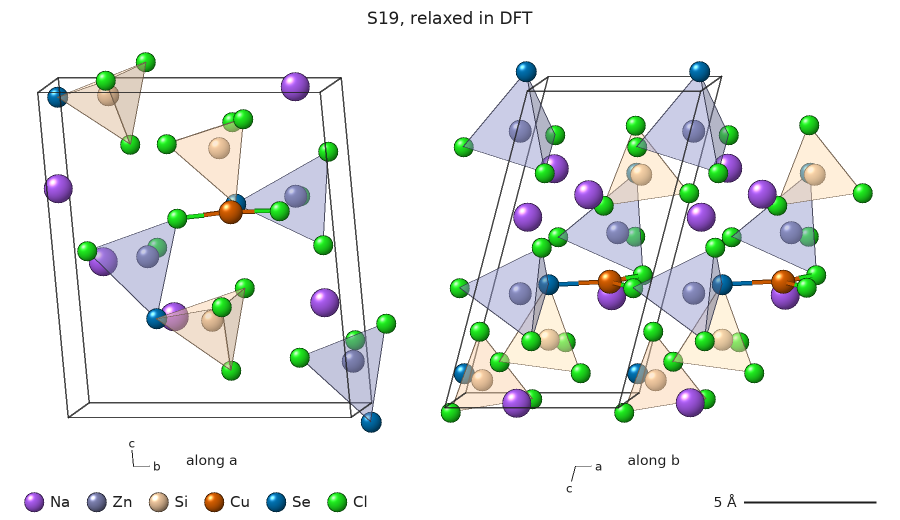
S19, relaxed in DFT, seen along a (left) and along b (right), with its conventional cell outlined. Polyhedra are drawn round Zn and Si, and the bonds of Na are left out.

Volume 26.18 Å³/atom. Energy +7.8 meV/atom above DFT's lowest, where the learned potential had +6.0 above its own lowest of these.
On the final k-mesh, 4×2×2, the largest force is 0.026 eV/Å.
The gap is 2.83 eV, and direct to within rounding.
The valence top lies at k = (0.000, 0.000, 0.500) in the calculated cell's axes, and is 78% Cu d, 9% Cl p and 8% Se p. Its inverse masses along x, y and z are 0.41, 0.01 and 0.00 per electron mass.
The conduction bottom lies at k = (0.000, 0.000, 0.000) in the calculated cell's axes, and is 24% Cl s, 19% Si s, 14% Zn s, 13% Cl p and 10% Se s. Its inverse masses along x, y and z are 2.15, 2.25 and 2.05 per electron mass.
The relaxation and the bands in r²SCAN+rVV10 took 2996 s on 16 CPU cores (AMD EPYC).
In our DFT code, on that code's own k-mesh, r²SCAN without rVV10 gives a gap of 2.89 eV and the hybrid with 34.5% exact exchange 5.79 eV. That share is 1/ε∞, with ε∞ = 2.90 from r²SCAN's linear response for F1-1, since this one's own ε∞ wasn't calculated. Adding the shift gives 5.74 eV.
The density of states per eV and atom, smeared by 0.1 eV, against the energy in eV from the valence top. An orbital's share counts only what lies in the atoms' spheres. Energies with no states are left out. Columns: total, Si s, Si p, Cl p, Cu d, Zn s, Zn d, Se p.
-7.2: 0.25 0.00 0.00 0.01 0.00 0.00 0.21 0.00
-7.0: 1.88 0.00 0.00 0.07 0.00 0.00 1.61 0.01
-6.8: 2.13 0.00 0.01 0.05 0.00 0.00 1.89 0.01
-6.6: 0.48 0.00 0.02 0.05 0.00 0.00 0.29 0.00
-6.4: 0.51 0.00 0.05 0.15 0.00 0.01 0.02 0.01
-6.2: 0.90 0.00 0.09 0.27 0.00 0.01 0.01 0.01
-6.0: 0.25 0.00 0.02 0.07 0.00 0.01 0.00 0.00
-5.8: 0.47 0.00 0.02 0.11 0.00 0.05 0.01 0.02
-5.6: 0.43 0.00 0.01 0.10 0.00 0.05 0.01 0.02
-5.4: 0.42 0.00 0.02 0.10 0.00 0.02 0.01 0.03
-5.2: 0.44 0.00 0.02 0.10 0.00 0.01 0.01 0.03
-5.0: 0.15 0.00 0.00 0.04 0.00 0.00 0.00 0.01
-4.8: 0.29 0.00 0.00 0.09 0.00 0.00 0.01 0.01
-4.6: 0.79 0.00 0.00 0.27 0.01 0.00 0.01 0.01
-4.4: 0.89 0.00 0.00 0.30 0.01 0.00 0.01 0.01
-4.2: 0.99 0.00 0.00 0.33 0.01 0.00 0.02 0.02
-4.0: 1.13 0.00 0.00 0.38 0.01 0.00 0.02 0.02
-3.8: 1.03 0.00 0.00 0.36 0.01 0.00 0.02 0.02
-3.6: 1.19 0.00 0.00 0.43 0.01 0.00 0.02 0.03
-3.4: 1.28 0.00 0.01 0.46 0.01 0.00 0.03 0.04
-3.2: 1.44 0.00 0.01 0.52 0.02 0.00 0.03 0.06
-3.0: 1.28 0.00 0.01 0.45 0.02 0.00 0.04 0.06
-2.8: 1.23 0.00 0.01 0.45 0.01 0.00 0.04 0.05
-2.6: 0.81 0.00 0.00 0.28 0.02 0.00 0.03 0.05
-2.4: 0.51 0.00 0.00 0.18 0.01 0.00 0.02 0.02
-2.2: 0.10 0.00 0.00 0.03 0.00 0.00 0.00 0.01
-2.0: 0.41 0.00 0.00 0.06 0.01 0.00 0.02 0.12
-1.8: 0.56 0.00 0.00 0.08 0.02 0.00 0.02 0.17
-1.6: 0.26 0.00 0.00 0.03 0.01 0.00 0.01 0.09
-1.4: 0.22 0.00 0.00 0.02 0.00 0.00 0.00 0.09
-1.2: 0.02 0.00 0.00 0.00 0.00 0.00 0.00 0.01
-1.0: 0.02 0.00 0.00 0.00 0.02 0.00 0.00 0.00
-0.8: 0.34 0.00 0.00 0.01 0.30 0.00 0.00 0.00
-0.6: 0.52 0.00 0.00 0.02 0.44 0.00 0.00 0.00
-0.4: 0.08 0.00 0.00 0.00 0.06 0.00 0.00 0.00
-0.2: 0.32 0.00 0.00 0.02 0.23 0.00 0.00 0.01
0.0: 0.23 0.00 0.00 0.01 0.16 0.00 0.00 0.01
0.2: 0.01 0.00 0.00 0.00 0.01 0.00 0.00 0.00
2.8: 0.01 0.00 0.00 0.00 0.00 0.00 0.00 0.00
3.0: 0.03 0.00 0.00 0.00 0.00 0.00 0.00 0.00
3.2: 0.20 0.04 0.00 0.02 0.00 0.00 0.00 0.01
3.4: 0.35 0.06 0.01 0.04 0.00 0.01 0.00 0.02
3.6: 0.32 0.04 0.01 0.03 0.00 0.02 0.00 0.02
3.8: 0.35 0.03 0.01 0.04 0.00 0.03 0.00 0.02
4.0: 0.42 0.01 0.03 0.04 0.00 0.05 0.00 0.01
4.2: 0.52 0.01 0.04 0.04 0.00 0.04 0.00 0.01
4.4: 0.49 0.00 0.05 0.04 0.00 0.02 0.00 0.01
4.6: 0.72 0.00 0.07 0.05 0.00 0.03 0.00 0.02
4.8: 0.58 0.00 0.05 0.04 0.00 0.02 0.00 0.02
5.0: 0.53 0.00 0.04 0.03 0.00 0.02 0.00 0.02
5.2: 0.49 0.00 0.03 0.03 0.00 0.02 0.00 0.01
5.4: 0.53 0.00 0.03 0.04 0.00 0.02 0.00 0.02
5.6: 0.41 0.00 0.02 0.03 0.00 0.01 0.00 0.01
5.8: 0.44 0.00 0.01 0.02 0.00 0.01 0.00 0.01
6.0: 0.54 0.00 0.01 0.03 0.00 0.01 0.00 0.01
6.2: 0.51 0.00 0.01 0.03 0.00 0.01 0.00 0.01
6.4: 0.52 0.00 0.01 0.03 0.00 0.00 0.00 0.01
6.6: 0.52 0.00 0.01 0.03 0.00 0.00 0.00 0.01
6.8: 0.63 0.00 0.01 0.03 0.00 0.00 0.00 0.01
7.0: 0.69 0.00 0.01 0.04 0.00 0.00 0.00 0.01
7.2: 0.66 0.00 0.01 0.03 0.00 0.00 0.00 0.01

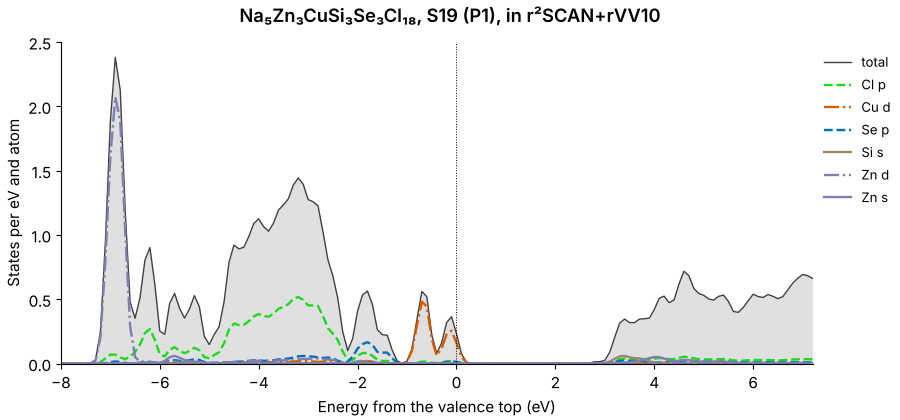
Density of states of S19, smeared by 0.1 eV. The gap on the k-mesh is 2.83 eV. The valence top has most weight on Cu d, and the conduction bottom on Cl s. No bands along a path were calculated for this cell of 33 atoms.

S20, an ordered state, has 33 atoms in the cell that was calculated.
Its relaxation, from the learned potential's structure, with the volume in Å³/atom, the pressure in GPa, the largest force in eV/Å and the energy in meV/atom above the last step's:
26.669 +0.09 0.300 +1.10
26.139 +0.35 0.302 +0.88
26.158 +0.09 0.028 0.00
Relaxed:
P1; a 6.572, b 10.818, c 12.609, α 96.0, β 104.3, γ 90.9
Na 0.492 0.901 0.328
Na 0.387 0.869 0.986
Na 0.722 0.021 0.701
Na 0.096 0.101 0.442
Na 0.198 0.344 0.276
Zn 0.656 0.305 0.478
Zn 0.010 0.950 0.130
Zn 0.236 0.815 0.642
Si 0.453 0.583 0.806
Si 0.731 0.520 0.285
Si 0.104 0.182 0.952
Cu 0.715 0.616 0.618
Se 0.958 0.995 0.940
Se 0.366 0.610 0.629
Se 0.676 0.319 0.289
Cl 0.633 0.563 0.128
Cl 0.549 0.407 0.826
Cl 0.691 0.702 0.902
Cl 0.204 0.613 0.876
Cl 0.422 0.194 0.007
Cl 0.992 0.319 0.048
Cl 0.024 0.238 0.796
Cl 0.738 0.099 0.502
Cl 0.879 0.439 0.604
Cl 0.321 0.315 0.494
Cl 0.387 0.962 0.780
Cl 0.882 0.804 0.636
Cl 0.271 0.889 0.482
Cl 0.198 0.777 0.145
Cl 0.227 0.094 0.255
Cl 0.701 0.940 0.175
Cl 0.043 0.578 0.340
Cl 0.577 0.634 0.379
Na has 4 to 6 Se/Cl at 2.63–3.12 Å; Zn has 4 Se/Cl at 2.25–2.44 Å; Cu has 3 Se/Cl at 2.23–2.33 Å; Si has 4 Se/Cl at 2.03–2.21 Å.
By those neighbours, the Na polyhedra share corners and edges with one another and form sheets; no two Zn share an anion; no two Cu share an anion; no two Si share an anion. All the bonds between cations and anions together form a three-dimensional network.

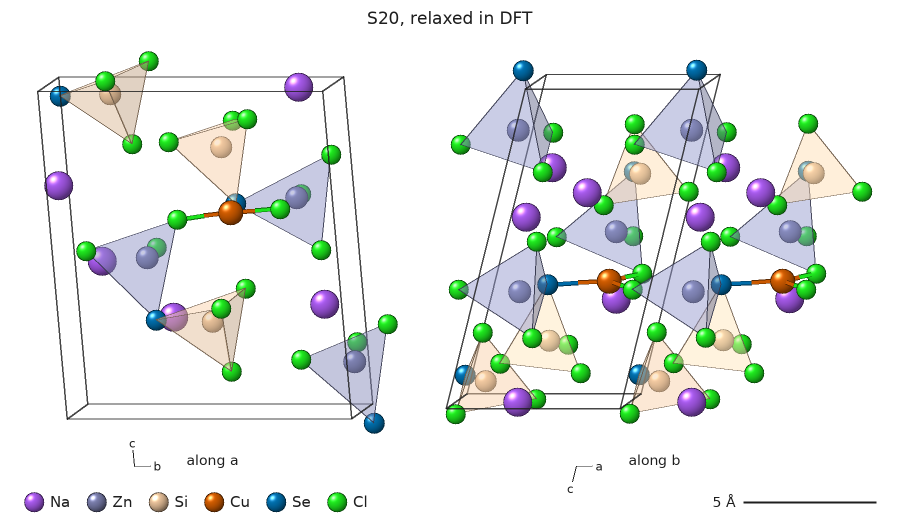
S20, relaxed in DFT, seen along a (left) and along b (right), with its conventional cell outlined. Polyhedra are drawn round Zn and Si, and the bonds of Na are left out.

Volume 26.16 Å³/atom. Energy +7.8 meV/atom above DFT's lowest, where the learned potential had +6.1 above its own lowest of these.
On the final k-mesh, 4×2×2, the largest force is 0.028 eV/Å.
The gap is 2.81 eV, and direct.
The valence top lies at k = (0.000, 0.000, 0.000) in the calculated cell's axes, and is 78% Cu d, 9% Cl p and 8% Se p. Its inverse masses along x, y and z are 0.38, 0.01 and 0.00 per electron mass.
The conduction bottom lies at k = (0.000, 0.000, 0.000) in the calculated cell's axes, and is 24% Cl s, 19% Si s, 14% Zn s, 13% Cl p and 10% Se s. Its inverse masses along x, y and z are 2.10, 2.26 and 2.06 per electron mass.
The relaxation and the bands in r²SCAN+rVV10 took 4204 s on 16 CPU cores (AMD EPYC).
In our DFT code, on that code's own k-mesh, r²SCAN without rVV10 gives a gap of 2.86 eV and the hybrid with 34.5% exact exchange 5.77 eV. That share is 1/ε∞, with ε∞ = 2.90 from r²SCAN's linear response for F1-1, since this one's own ε∞ wasn't calculated. Adding the shift gives 5.71 eV.
The density of states per eV and atom, smeared by 0.1 eV, against the energy in eV from the valence top. An orbital's share counts only what lies in the atoms' spheres. Energies with no states are left out. Columns: total, Si s, Si p, Cl p, Cu d, Zn s, Zn d, Se p.
-7.2: 0.30 0.00 0.00 0.01 0.00 0.00 0.25 0.00
-7.0: 2.06 0.00 0.01 0.07 0.00 0.00 1.76 0.01
-6.8: 2.00 0.00 0.01 0.04 0.00 0.00 1.78 0.01
-6.6: 0.41 0.00 0.02 0.06 0.00 0.00 0.21 0.00
-6.4: 0.66 0.00 0.06 0.19 0.00 0.01 0.02 0.01
-6.2: 0.85 0.00 0.08 0.25 0.00 0.01 0.01 0.01
-6.0: 0.16 0.00 0.01 0.04 0.00 0.01 0.00 0.00
-5.8: 0.52 0.00 0.02 0.12 0.00 0.06 0.01 0.03
-5.6: 0.39 0.00 0.01 0.09 0.00 0.04 0.01 0.02
-5.4: 0.48 0.00 0.02 0.11 0.00 0.02 0.02 0.03
-5.2: 0.37 0.00 0.02 0.09 0.00 0.01 0.01 0.02
-5.0: 0.15 0.00 0.00 0.04 0.00 0.00 0.00 0.01
-4.8: 0.32 0.00 0.00 0.10 0.00 0.00 0.01 0.01
-4.6: 0.83 0.00 0.00 0.28 0.01 0.00 0.01 0.01
-4.4: 0.90 0.00 0.00 0.30 0.01 0.00 0.01 0.02
-4.2: 1.02 0.00 0.00 0.34 0.01 0.00 0.02 0.02
-4.0: 1.11 0.00 0.00 0.38 0.01 0.00 0.02 0.02
-3.8: 1.05 0.00 0.00 0.37 0.01 0.00 0.02 0.02
-3.6: 1.21 0.00 0.00 0.43 0.01 0.00 0.03 0.03
-3.4: 1.29 0.00 0.01 0.47 0.01 0.00 0.03 0.04
-3.2: 1.43 0.00 0.01 0.51 0.02 0.00 0.03 0.06
-3.0: 1.24 0.00 0.01 0.44 0.02 0.00 0.04 0.06
-2.8: 1.11 0.00 0.00 0.40 0.01 0.00 0.04 0.04
-2.6: 0.83 0.00 0.00 0.29 0.02 0.00 0.03 0.05
-2.4: 0.48 0.00 0.00 0.18 0.01 0.00 0.02 0.02
-2.2: 0.13 0.00 0.00 0.03 0.00 0.00 0.01 0.02
-2.0: 0.50 0.00 0.00 0.08 0.01 0.00 0.02 0.14
-1.8: 0.54 0.00 0.00 0.07 0.02 0.00 0.02 0.16
-1.6: 0.32 0.00 0.00 0.03 0.00 0.00 0.01 0.12
-1.4: 0.09 0.00 0.00 0.01 0.00 0.00 0.00 0.04
-1.0: 0.02 0.00 0.00 0.00 0.02 0.00 0.00 0.00
-0.8: 0.37 0.00 0.00 0.01 0.32 0.00 0.00 0.00
-0.6: 0.49 0.00 0.00 0.02 0.42 0.00 0.00 0.00
-0.4: 0.08 0.00 0.00 0.00 0.06 0.00 0.00 0.00
-0.2: 0.31 0.00 0.00 0.02 0.22 0.00 0.00 0.01
0.0: 0.23 0.00 0.00 0.01 0.16 0.00 0.00 0.01
0.2: 0.01 0.00 0.00 0.00 0.01 0.00 0.00 0.00
2.8: 0.02 0.00 0.00 0.00 0.00 0.00 0.00 0.00
3.0: 0.03 0.01 0.00 0.00 0.00 0.00 0.00 0.00
3.2: 0.27 0.05 0.00 0.03 0.00 0.00 0.00 0.02
3.4: 0.32 0.06 0.01 0.04 0.00 0.01 0.00 0.02
3.6: 0.33 0.04 0.01 0.03 0.00 0.02 0.00 0.02
3.8: 0.32 0.03 0.01 0.03 0.00 0.03 0.00 0.01
4.0: 0.46 0.01 0.03 0.04 0.00 0.05 0.00 0.01
4.2: 0.53 0.01 0.05 0.04 0.00 0.03 0.00 0.01
4.4: 0.54 0.00 0.06 0.04 0.00 0.02 0.00 0.01
4.6: 0.70 0.00 0.07 0.05 0.00 0.03 0.00 0.02
4.8: 0.56 0.00 0.05 0.04 0.00 0.02 0.00 0.02
5.0: 0.50 0.00 0.04 0.03 0.00 0.02 0.00 0.02
5.2: 0.49 0.00 0.03 0.03 0.00 0.02 0.00 0.01
5.4: 0.52 0.00 0.03 0.03 0.00 0.02 0.00 0.02
5.6: 0.41 0.00 0.02 0.03 0.00 0.01 0.00 0.01
5.8: 0.46 0.00 0.01 0.02 0.00 0.01 0.00 0.01
6.0: 0.54 0.00 0.01 0.03 0.00 0.01 0.00 0.01
6.2: 0.51 0.00 0.01 0.03 0.00 0.00 0.00 0.01
6.4: 0.52 0.00 0.01 0.03 0.00 0.00 0.00 0.01
6.6: 0.51 0.00 0.01 0.03 0.00 0.00 0.00 0.01
6.8: 0.62 0.00 0.01 0.03 0.00 0.00 0.00 0.01
7.0: 0.72 0.00 0.01 0.04 0.00 0.00 0.00 0.01

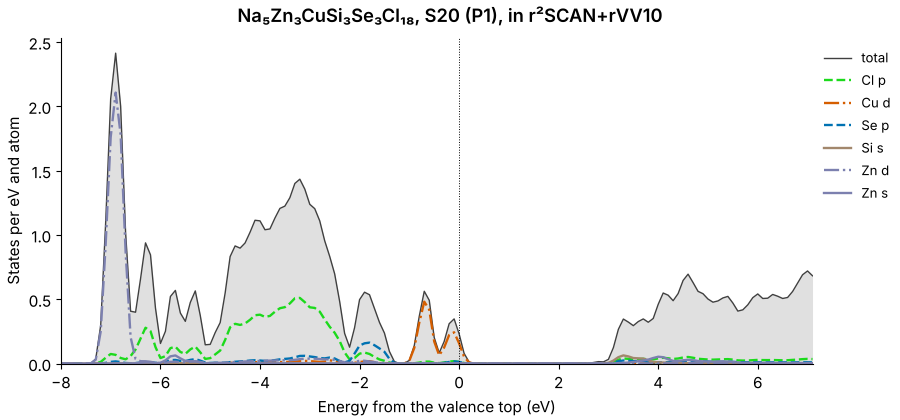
Density of states of S20, smeared by 0.1 eV. The gap on the k-mesh is 2.81 eV. The valence top has most weight on Cu d, and the conduction bottom on Cl s. No bands along a path were calculated for this cell of 33 atoms.

S4, an ordered state, has 33 atoms in the cell that was calculated.
Relaxed:
P1; a 7.121, b 11.479, c 11.671, α 111.3, β 94.9, γ 96.9
Na 0.891 0.461 0.635
Na 0.416 0.852 0.272
Na 0.270 0.445 0.050
Na 0.044 0.127 0.494
Na 0.851 0.645 0.983
Zn 0.821 0.703 0.294
Zn 0.554 0.129 0.668
Zn 0.354 0.443 0.740
Si 0.294 0.845 0.652
Si 0.104 0.054 0.077
Si 0.634 0.425 0.319
Cu 0.477 0.002 0.932
Se 0.788 0.610 0.446
Se 0.582 0.959 0.745
Se 0.398 0.027 0.121
Cl 0.080 0.670 0.187
Cl 0.796 0.911 0.370
Cl 0.388 0.063 0.477
Cl 0.080 0.950 0.657
Cl 0.309 0.736 0.472
Cl 0.651 0.298 0.406
Cl 0.846 0.234 0.680
Cl 0.406 0.283 0.809
Cl 0.205 0.374 0.545
Cl 0.073 0.167 0.976
Cl 0.911 0.891 0.972
Cl 0.209 0.725 0.738
Cl 0.627 0.576 0.766
Cl 0.139 0.526 0.872
Cl 0.572 0.638 0.127
Cl 0.343 0.417 0.276
Cl 0.728 0.350 0.150
Cl 0.983 0.134 0.235
Na has 5 or 6 Se/Cl at 2.64–3.33 Å (uncounted ones from 3.27); Zn has 4 Se/Cl at 2.23–2.45 Å; Cu has 2 Se at 2.25–2.27 Å; Si has 4 Se/Cl at 2.04–2.24 Å.
By those neighbours, the Na polyhedra share corners and edges with one another and form sheets; the Zn polyhedra share corners with one another and form isolated groups; no two Cu share an anion; no two Si share an anion. All the bonds between cations and anions together form a three-dimensional network.
Volume 26.47 Å³/atom. Energy +8.0 meV/atom above DFT's lowest, where the learned potential had +3.8 above its own lowest of these.
On the final k-mesh, 4×2×2, the largest force is 0.038 eV/Å.
The gap is 3.51 eV, and the smallest direct one 3.52 eV.
The valence top lies at k = (0.500, 0.000, 0.000) in the calculated cell's axes, and is 69% Cu d, 24% Se p and 4% Cl p. Its inverse masses along x, y and z are 0.08, 0.02 and 0.02 per electron mass.
The conduction bottom lies at k = (0.000, 0.000, 0.000) in the calculated cell's axes, and is 23% Cl s, 19% Zn s, 18% Si s, 12% Cl p and 9% Se s. Its inverse masses along x, y and z are 1.97, 2.11 and 2.10 per electron mass.
The relaxation and the bands in r²SCAN+rVV10 took 4308 s on 16 CPU cores (AMD EPYC).
In our DFT code, on that code's own k-mesh, r²SCAN without rVV10 gives a gap of 3.56 eV and the hybrid with 34.5% exact exchange 6.22 eV. That share is 1/ε∞, with ε∞ = 2.90 from r²SCAN's linear response for F1-1, since this one's own ε∞ wasn't calculated. Adding the shift gives 6.17 eV.

S5, an ordered state, has 33 atoms in the cell that was calculated.
Its relaxation, from the learned potential's structure, with the volume in Å³/atom, the pressure in GPa, the largest force in eV/Å and the energy in meV/atom above the last step's:
26.624 +0.10 0.310 +0.97
26.095 +0.39 0.311 +0.91
26.309 +0.06 0.033 0.00
Relaxed:
P1; a 6.581, b 11.587, c 11.635, α 91.3, β 96.5, γ 99.7
Na 0.231 0.065 0.640
Na 0.370 0.062 0.993
Na 0.578 0.451 0.453
Na 0.135 0.049 0.324
Na 0.594 0.826 0.368
Zn 0.211 0.706 0.529
Zn 0.878 0.021 0.853
Zn 0.671 0.146 0.372
Si 0.789 0.369 0.165
Si 0.363 0.506 0.738
Si 0.953 0.824 0.077
Cu 0.722 0.743 0.667
Se 0.935 0.011 0.065
Se 0.940 0.294 0.318
Se 0.392 0.700 0.721
Cl 0.301 0.468 0.901
Cl 0.525 0.431 0.201
Cl 0.992 0.504 0.115
Cl 0.694 0.263 0.018
Cl 0.225 0.781 0.034
Cl 0.715 0.713 0.985
Cl 0.942 0.782 0.249
Cl 0.306 0.900 0.489
Cl 0.328 0.612 0.385
Cl 0.851 0.666 0.513
Cl 0.482 0.020 0.228
Cl 0.429 0.215 0.469
Cl 0.851 0.025 0.480
Cl 0.117 0.177 0.823
Cl 0.989 0.873 0.753
Cl 0.542 0.019 0.800
Cl 0.630 0.442 0.713
Cl 0.135 0.413 0.620
Na has 5 to 7 Se/Cl at 2.69–3.30 Å (uncounted ones from 3.30); Zn has 4 Se/Cl at 2.23–2.46 Å; Cu has 3 Se/Cl at 2.24–2.31 Å; Si has 4 Se/Cl at 2.03–2.24 Å.
By those neighbours, the Na polyhedra share corners, edges and faces with one another and form a three-dimensional network; no two Zn share an anion; no two Cu share an anion; no two Si share an anion. All the bonds between cations and anions together form a three-dimensional network.

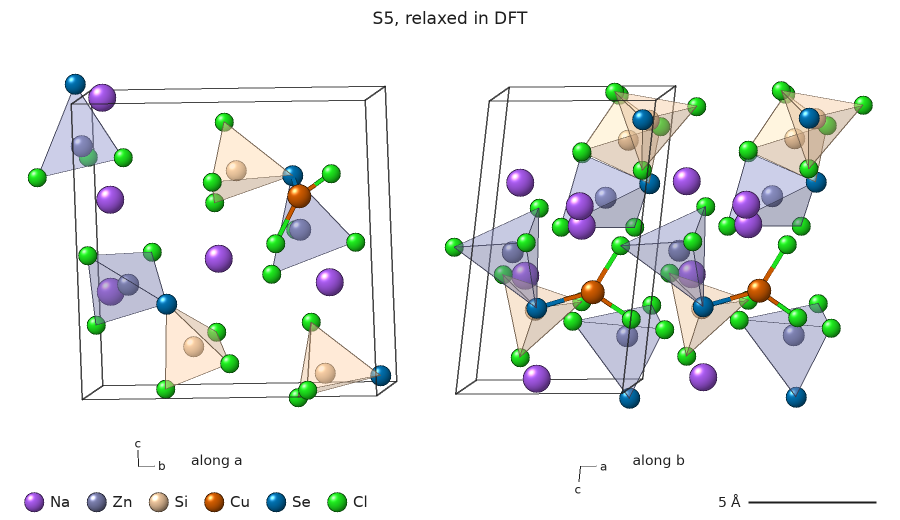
S5, relaxed in DFT, seen along a (left) and along b (right), with its conventional cell outlined. Polyhedra are drawn round Zn and Si, and the bonds of Na are left out.

Volume 26.31 Å³/atom. Energy +5.7 meV/atom above DFT's lowest, where the learned potential had +3.9 above its own lowest of these.
On the final k-mesh, 4×2×2, the largest force is 0.035 eV/Å.
The gap is 3.05 eV, and direct.
The valence top lies at k = (0.000, 0.000, 0.000) in the calculated cell's axes, and is 85% Cu d, 7% Cl p and 4% Se p. Its inverse masses along x, y and z are 0.04, 0.00 and 0.06 per electron mass.
The conduction bottom lies at k = (0.000, 0.000, 0.000) in the calculated cell's axes, and is 24% Cl s, 17% Si s, 15% Zn s, 12% Cl p and 11% Se s. Its inverse masses along x, y and z are 2.24, 2.06 and 2.14 per electron mass.
The relaxation and the bands in r²SCAN+rVV10 took 2769 s on 16 CPU cores (AMD EPYC).
In our DFT code, on that code's own k-mesh, r²SCAN without rVV10 gives a gap of 3.11 eV and the hybrid with 34.5% exact exchange 6.16 eV. That share is 1/ε∞, with ε∞ = 2.90 from r²SCAN's linear response for F1-1, since this one's own ε∞ wasn't calculated. Adding the shift gives 6.11 eV.
The density of states per eV and atom, smeared by 0.1 eV, against the energy in eV from the valence top. An orbital's share counts only what lies in the atoms' spheres. Energies with no states are left out. Columns: total, Si s, Si p, Cl p, Cu d, Zn s, Zn d, Se p.
-7.2: 0.02 0.00 0.00 0.00 0.00 0.00 0.01 0.00
-7.0: 0.71 0.00 0.00 0.03 0.00 0.00 0.61 0.00
-6.8: 1.99 0.00 0.00 0.06 0.00 0.00 1.73 0.01
-6.6: 1.47 0.00 0.00 0.04 0.00 0.00 1.30 0.01
-6.4: 0.41 0.00 0.01 0.03 0.00 0.00 0.30 0.00
-6.2: 0.66 0.00 0.06 0.19 0.00 0.01 0.02 0.01
-6.0: 0.86 0.00 0.08 0.26 0.00 0.01 0.01 0.01
-5.8: 0.30 0.00 0.03 0.09 0.00 0.01 0.00 0.01
-5.6: 0.46 0.00 0.01 0.11 0.00 0.05 0.02 0.02
-5.4: 0.46 0.00 0.02 0.10 0.00 0.04 0.02 0.03
-5.2: 0.53 0.00 0.03 0.12 0.00 0.01 0.02 0.04
-5.0: 0.29 0.00 0.01 0.07 0.00 0.01 0.01 0.02
-4.8: 0.10 0.00 0.00 0.03 0.00 0.00 0.00 0.00
-4.6: 0.29 0.00 0.00 0.09 0.00 0.00 0.01 0.01
-4.4: 0.85 0.00 0.00 0.28 0.01 0.00 0.01 0.01
-4.2: 1.14 0.00 0.00 0.38 0.01 0.00 0.02 0.02
-4.0: 1.06 0.00 0.00 0.36 0.01 0.00 0.02 0.02
-3.8: 0.95 0.00 0.00 0.33 0.01 0.00 0.02 0.02
-3.6: 0.87 0.00 0.00 0.30 0.01 0.00 0.02 0.02
-3.4: 1.19 0.00 0.00 0.42 0.01 0.00 0.03 0.03
-3.2: 1.33 0.00 0.01 0.49 0.01 0.00 0.03 0.04
-3.0: 1.41 0.00 0.01 0.51 0.01 0.00 0.03 0.05
-2.8: 1.32 0.00 0.01 0.48 0.02 0.00 0.03 0.06
-2.6: 1.01 0.00 0.01 0.36 0.01 0.00 0.03 0.05
-2.4: 0.93 0.00 0.00 0.32 0.02 0.00 0.03 0.05
-2.2: 0.41 0.00 0.00 0.14 0.01 0.00 0.02 0.02
-2.0: 0.29 0.00 0.00 0.08 0.01 0.00 0.01 0.04
-1.8: 0.64 0.00 0.00 0.12 0.02 0.00 0.03 0.16
-1.6: 0.19 0.00 0.00 0.03 0.00 0.00 0.01 0.06
-1.4: 0.39 0.00 0.00 0.03 0.00 0.00 0.01 0.15
-1.2: 0.18 0.00 0.00 0.02 0.00 0.00 0.00 0.07
-1.0: 0.01 0.00 0.00 0.00 0.00 0.00 0.00 0.00
-0.8: 0.20 0.00 0.00 0.00 0.18 0.00 0.00 0.00
-0.6: 0.62 0.00 0.00 0.01 0.54 0.00 0.00 0.00
-0.4: 0.10 0.00 0.00 0.00 0.08 0.00 0.00 0.00
-0.2: 0.26 0.00 0.00 0.01 0.19 0.00 0.00 0.01
0.0: 0.30 0.00 0.00 0.02 0.22 0.00 0.00 0.01
0.2: 0.02 0.00 0.00 0.00 0.02 0.00 0.00 0.00
3.0: 0.01 0.00 0.00 0.00 0.00 0.00 0.00 0.00
3.2: 0.01 0.00 0.00 0.00 0.00 0.00 0.00 0.00
3.4: 0.15 0.02 0.00 0.02 0.00 0.00 0.00 0.01
3.6: 0.37 0.06 0.00 0.04 0.00 0.01 0.00 0.03
3.8: 0.45 0.07 0.01 0.05 0.00 0.02 0.00 0.03
4.0: 0.32 0.02 0.01 0.03 0.00 0.03 0.00 0.01
4.2: 0.45 0.01 0.03 0.04 0.00 0.05 0.00 0.01
4.4: 0.63 0.01 0.05 0.05 0.00 0.05 0.00 0.01
4.6: 0.65 0.00 0.06 0.05 0.00 0.03 0.00 0.02
4.8: 0.56 0.00 0.05 0.04 0.00 0.02 0.00 0.02
5.0: 0.42 0.00 0.04 0.03 0.00 0.01 0.00 0.01
5.2: 0.52 0.00 0.04 0.03 0.00 0.01 0.00 0.01
5.4: 0.57 0.00 0.04 0.04 0.00 0.02 0.00 0.02
5.6: 0.49 0.00 0.03 0.03 0.00 0.01 0.00 0.02
5.8: 0.49 0.00 0.02 0.03 0.00 0.01 0.00 0.02
6.0: 0.49 0.00 0.01 0.03 0.00 0.01 0.00 0.01
6.2: 0.44 0.00 0.01 0.02 0.00 0.00 0.00 0.01
6.4: 0.51 0.00 0.01 0.03 0.00 0.00 0.00 0.01
6.6: 0.55 0.00 0.01 0.03 0.00 0.00 0.00 0.01
6.8: 0.47 0.00 0.01 0.02 0.00 0.00 0.00 0.01
7.0: 0.61 0.00 0.01 0.03 0.00 0.00 0.00 0.01
7.2: 0.64 0.00 0.01 0.03 0.00 0.00 0.00 0.01

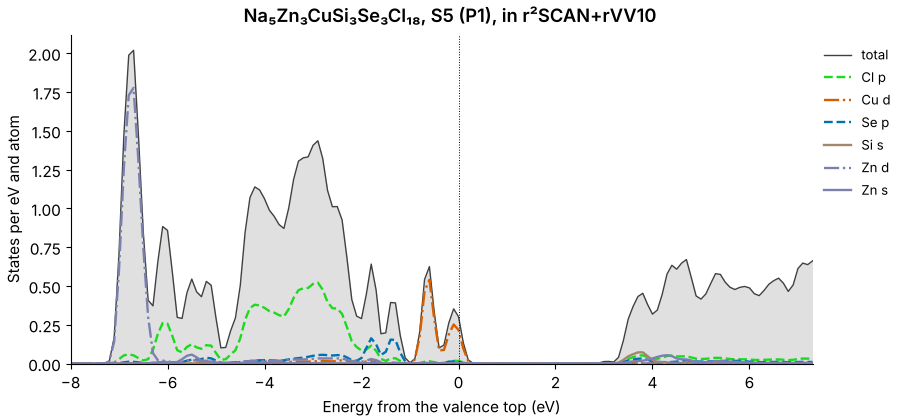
Density of states of S5, smeared by 0.1 eV. The gap on the k-mesh is 3.05 eV. The valence top has most weight on Cu d, and the conduction bottom on Cl s. No bands along a path were calculated for this cell of 33 atoms.

S6, an ordered state of polymorph S4, has 33 atoms in the cell that was calculated.
Relaxed:
P1; a 7.113, b 11.389, c 11.625, α 110.0, β 95.5, γ 96.9
Na 0.891 0.463 0.634
Na 0.415 0.856 0.270
Na 0.317 0.426 0.039
Na 0.044 0.130 0.491
Na 0.859 0.642 0.982
Zn 0.823 0.710 0.293
Zn 0.559 0.124 0.664
Zn 0.355 0.443 0.740
Si 0.291 0.843 0.655
Si 0.102 0.059 0.078
Si 0.629 0.429 0.320
Cu 0.476 0.003 0.932
Se 0.786 0.612 0.445
Se 0.582 0.954 0.746
Se 0.399 0.037 0.123
Cl 0.083 0.681 0.191
Cl 0.792 0.917 0.373
Cl 0.385 0.062 0.475
Cl 0.080 0.950 0.659
Cl 0.304 0.735 0.477
Cl 0.648 0.299 0.406
Cl 0.849 0.232 0.676
Cl 0.414 0.277 0.805
Cl 0.206 0.379 0.546
Cl 0.064 0.171 0.973
Cl 0.911 0.894 0.978
Cl 0.203 0.724 0.744
Cl 0.630 0.576 0.767
Cl 0.143 0.517 0.875
Cl 0.575 0.646 0.125
Cl 0.338 0.423 0.276
Cl 0.719 0.357 0.150
Cl 0.983 0.140 0.235
Na has 5 or 6 Se/Cl at 2.64–3.29 Å (uncounted ones from 3.27); Zn has 4 Se/Cl at 2.23–2.45 Å; Cu has 2 Se at 2.25–2.27 Å; Si has 4 Se/Cl at 2.03–2.24 Å.
By those neighbours, the Na polyhedra share corners and edges with one another and form sheets; the Zn polyhedra share corners with one another and form isolated groups; no two Cu share an anion; no two Si share an anion. All the bonds between cations and anions together form a three-dimensional network.
Volume 26.34 Å³/atom. Energy +8.1 meV/atom above DFT's lowest, where the learned potential had +4.0 above its own lowest of these.
On the final k-mesh, 4×2×2, the largest force is 0.024 eV/Å.
The gap is 3.55 eV, and the smallest direct one 3.57 eV.
The valence top lies at k = (0.500, 0.000, 0.500) in the calculated cell's axes, and is 69% Cu d, 24% Se p and 4% Cl p. Its inverse masses along x, y and z are 0.05, 0.04 and 0.01 per electron mass.
The conduction bottom lies at k = (0.000, 0.000, 0.000) in the calculated cell's axes, and is 23% Cl s, 19% Zn s, 17% Si s, 12% Cl p and 9% Se s. Its inverse masses along x, y and z are 1.96, 2.08 and 2.10 per electron mass.
The relaxation and the bands in r²SCAN+rVV10 took 5223 s on 16 CPU cores (Intel(R) Xeon(R) Processor).
In our DFT code, on that code's own k-mesh, r²SCAN without rVV10 gives a gap of 3.61 eV and the hybrid with 34.5% exact exchange 6.27 eV. That share is 1/ε∞, with ε∞ = 2.90 from r²SCAN's linear response for F1-1, since this one's own ε∞ wasn't calculated. Adding the shift gives 6.22 eV.

S7, an ordered state, has 33 atoms in the cell that was calculated.
Its relaxation, from the learned potential's structure, with the volume in Å³/atom, the pressure in GPa, the largest force in eV/Å and the energy in meV/atom above the last step's:
26.694 +0.09 0.301 +0.97
26.163 +0.36 0.307 +0.95
26.349 +0.12 0.056 +0.08
26.475 -0.02 0.037 +0.08
26.394 +0.05 0.013 0.00
Relaxed:
P1; a 6.434, b 11.753, c 11.864, α 84.8, β 85.4, γ 77.6
Na 0.793 0.948 0.611
Na 0.532 0.971 0.016
Na 0.955 0.565 0.411
Na 0.378 0.783 0.669
Na 0.278 0.145 0.364
Zn 0.495 0.311 0.531
Zn 0.088 0.989 0.838
Zn 0.420 0.843 0.369
Si 0.451 0.623 0.170
Si 0.247 0.492 0.745
Si 0.994 0.170 0.068
Cu 0.995 0.298 0.662
Se 0.013 0.985 0.040
Se 0.219 0.725 0.288
Se 0.325 0.302 0.723
Cl 0.496 0.552 0.800
Cl 0.307 0.513 0.096
Cl 0.575 0.721 0.038
Cl 0.722 0.519 0.236
Cl 0.782 0.290 0.978
Cl 0.287 0.216 0.035
Cl 0.909 0.196 0.236
Cl 0.628 0.130 0.478
Cl 0.281 0.378 0.386
Cl 0.764 0.410 0.548
Cl 0.532 0.976 0.243
Cl 0.685 0.762 0.492
Cl 0.186 0.949 0.498
Cl 0.001 0.822 0.789
Cl 0.885 0.131 0.728
Cl 0.448 0.964 0.790
Cl 0.999 0.531 0.861
Cl 0.179 0.598 0.597
Na has 5 or 6 Se/Cl at 2.62–3.30 Å; Zn has 4 Se/Cl at 2.25–2.45 Å; Cu has 3 Se/Cl at 2.23–2.31 Å; Si has 4 Se/Cl at 2.02–2.22 Å.
By those neighbours, the Na polyhedra share corners and edges with one another and form a three-dimensional network; no two Zn share an anion; no two Cu share an anion; no two Si share an anion. All the bonds between cations and anions together form a three-dimensional network.

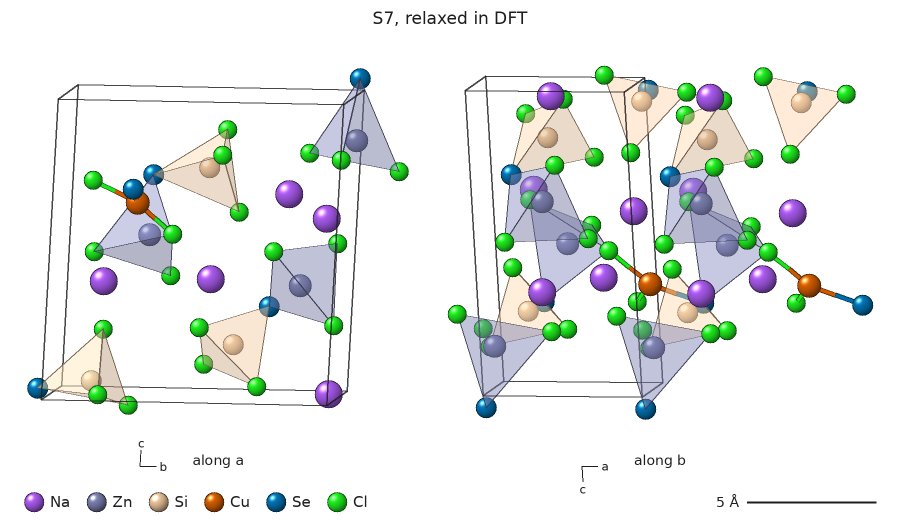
S7, relaxed in DFT, seen along a (left) and along b (right), with its conventional cell outlined. Polyhedra are drawn round Zn and Si, and the bonds of Na are left out.

Volume 26.39 Å³/atom. Energy +5.5 meV/atom above DFT's lowest, where the learned potential had +4.0 above its own lowest of these.
On the final k-mesh, 4×2×2, the largest force is 0.015 eV/Å.
The gap is 3.04 eV, and direct to within 0.005 eV.
The valence top lies at k = (0.000, 0.500, 0.500) in the calculated cell's axes, and is 82% Cu d, 8% Cl p and 5% Se p. Its inverse masses along x, y and z are 0.30, 0.02 and 0.01 per electron mass.
The conduction bottom lies at k = (0.000, 0.000, 0.000) in the calculated cell's axes, and is 22% Si s, 21% Cl s, 13% Cl p, 11% Zn s and 11% Se p. Its inverse masses along x, y and z are 2.06, 2.06 and 1.98 per electron mass.
The relaxation and the bands in r²SCAN+rVV10 took 4073 s on 16 CPU cores (Intel(R) Xeon(R) Processor @ 2.80GHz).
In our DFT code, on that code's own k-mesh, r²SCAN without rVV10 gives a gap of 3.09 eV and the hybrid with 34.5% exact exchange 6.05 eV. That share is 1/ε∞, with ε∞ = 2.90 from r²SCAN's linear response for F1-1, since this one's own ε∞ wasn't calculated. Adding the shift gives 6.00 eV.
The density of states per eV and atom, smeared by 0.1 eV, against the energy in eV from the valence top. An orbital's share counts only what lies in the atoms' spheres. Energies with no states are left out. Columns: total, Si s, Si p, Cl p, Cu d, Zn s, Zn d, Se p.
-7.0: 0.10 0.00 0.00 0.00 0.00 0.00 0.08 0.00
-6.8: 1.57 0.00 0.00 0.06 0.00 0.00 1.33 0.01
-6.6: 2.41 0.00 0.01 0.06 0.00 0.00 2.12 0.02
-6.4: 0.66 0.00 0.02 0.06 0.00 0.00 0.45 0.00
-6.2: 0.41 0.00 0.04 0.12 0.00 0.00 0.02 0.00
-6.0: 0.78 0.00 0.08 0.23 0.00 0.01 0.01 0.01
-5.8: 0.46 0.00 0.04 0.14 0.00 0.01 0.01 0.01
-5.6: 0.33 0.00 0.01 0.08 0.00 0.03 0.01 0.02
-5.4: 0.64 0.00 0.02 0.15 0.00 0.06 0.02 0.03
-5.2: 0.32 0.00 0.01 0.07 0.00 0.02 0.01 0.02
-5.0: 0.41 0.00 0.02 0.10 0.00 0.01 0.01 0.03
-4.8: 0.19 0.00 0.00 0.05 0.00 0.00 0.01 0.01
-4.6: 0.38 0.00 0.00 0.12 0.01 0.00 0.01 0.01
-4.4: 0.62 0.00 0.00 0.21 0.00 0.00 0.01 0.01
-4.2: 0.88 0.00 0.00 0.30 0.01 0.00 0.01 0.01
-4.0: 0.94 0.00 0.00 0.31 0.01 0.00 0.02 0.02
-3.8: 1.08 0.00 0.00 0.36 0.01 0.00 0.02 0.03
-3.6: 1.08 0.00 0.00 0.38 0.01 0.00 0.02 0.03
-3.4: 1.05 0.00 0.00 0.38 0.01 0.00 0.02 0.03
-3.2: 1.19 0.00 0.01 0.43 0.01 0.00 0.02 0.04
-3.0: 1.30 0.00 0.01 0.46 0.02 0.00 0.03 0.05
-2.8: 1.25 0.00 0.01 0.44 0.02 0.00 0.03 0.06
-2.6: 1.18 0.00 0.00 0.40 0.03 0.00 0.04 0.07
-2.4: 1.18 0.00 0.00 0.43 0.02 0.00 0.04 0.05
-2.2: 0.72 0.00 0.00 0.27 0.01 0.00 0.02 0.02
-2.0: 0.21 0.00 0.00 0.05 0.01 0.00 0.01 0.03
-1.8: 0.53 0.00 0.00 0.10 0.01 0.00 0.03 0.13
-1.6: 0.31 0.00 0.00 0.05 0.00 0.00 0.01 0.09
-1.4: 0.21 0.00 0.00 0.02 0.00 0.00 0.00 0.08
-1.2: 0.15 0.00 0.00 0.01 0.00 0.00 0.00 0.06
-1.0: 0.16 0.00 0.00 0.01 0.01 0.00 0.00 0.07
-0.8: 0.29 0.00 0.00 0.01 0.24 0.00 0.00 0.00
-0.6: 0.56 0.00 0.00 0.02 0.48 0.00 0.00 0.01
-0.4: 0.13 0.00 0.00 0.01 0.10 0.00 0.00 0.00
-0.2: 0.31 0.00 0.00 0.02 0.22 0.00 0.00 0.01
0.0: 0.21 0.00 0.00 0.01 0.14 0.00 0.00 0.01
0.2: 0.01 0.00 0.00 0.00 0.01 0.00 0.00 0.00
3.0: 0.01 0.00 0.00 0.00 0.00 0.00 0.00 0.00
3.2: 0.02 0.00 0.00 0.00 0.00 0.00 0.00 0.00
3.4: 0.17 0.03 0.00 0.02 0.00 0.00 0.00 0.01
3.6: 0.35 0.06 0.00 0.04 0.00 0.01 0.00 0.03
3.8: 0.40 0.07 0.01 0.05 0.00 0.01 0.00 0.03
4.0: 0.33 0.02 0.01 0.03 0.00 0.03 0.00 0.01
4.2: 0.40 0.01 0.02 0.03 0.00 0.05 0.00 0.01
4.4: 0.55 0.00 0.04 0.04 0.00 0.06 0.00 0.01
4.6: 0.64 0.00 0.06 0.05 0.00 0.03 0.00 0.02
4.8: 0.60 0.00 0.06 0.04 0.00 0.02 0.00 0.02
5.0: 0.63 0.00 0.06 0.04 0.00 0.02 0.00 0.02
5.2: 0.53 0.00 0.05 0.03 0.00 0.01 0.00 0.02
5.4: 0.37 0.00 0.03 0.02 0.00 0.01 0.00 0.01
5.6: 0.37 0.00 0.02 0.02 0.00 0.01 0.00 0.01
5.8: 0.35 0.00 0.01 0.02 0.00 0.01 0.00 0.01
6.0: 0.36 0.00 0.01 0.02 0.00 0.01 0.00 0.01
6.2: 0.50 0.00 0.01 0.03 0.00 0.01 0.00 0.01
6.4: 0.49 0.00 0.01 0.02 0.00 0.00 0.00 0.01
6.6: 0.54 0.00 0.01 0.03 0.00 0.00 0.00 0.01
6.8: 0.65 0.00 0.01 0.03 0.00 0.00 0.00 0.01
7.0: 0.68 0.00 0.01 0.03 0.00 0.00 0.00 0.01
7.2: 0.62 0.00 0.01 0.03 0.00 0.00 0.00 0.01
7.4: 0.72 0.00 0.01 0.04 0.00 0.00 0.00 0.01

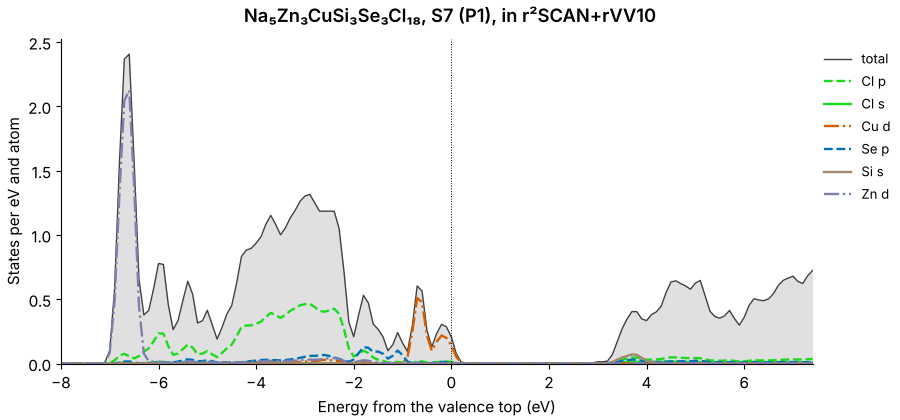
Density of states of S7, smeared by 0.1 eV. The gap on the k-mesh is 3.04 eV. The valence top has most weight on Cu d, and the conduction bottom on Si s. No bands along a path were calculated for this cell of 33 atoms.

S818, an ordered state, has 33 atoms in the cell that was calculated.
Relaxed:
P1; a 7.073, b 7.132, c 20.752, α 90.6, β 91.6, γ 119.2
Na 0.998 0.043 0.834
Na 0.035 0.187 0.115
Na 0.328 0.782 0.136
Na 0.377 0.735 0.851
Na 0.708 0.479 0.196
Zn 0.001 0.406 0.956
Zn 0.341 0.073 0.970
Zn 0.674 0.742 0.010
Si 0.623 0.672 0.526
Si 0.322 0.038 0.671
Si 0.323 0.074 0.322
Cu 0.683 0.498 0.893
Se 0.680 0.404 0.999
Se 0.995 0.067 0.977
Se 0.326 0.732 0.994
Cl 0.767 0.971 0.490
Cl 0.168 0.199 0.701
Cl 0.986 0.406 0.841
Cl 0.062 0.462 0.203
Cl 0.639 0.201 0.697
Cl 0.031 0.949 0.275
Cl 0.289 0.007 0.573
Cl 0.278 0.994 0.415
Cl 0.392 0.105 0.853
Cl 0.382 0.163 0.138
Cl 0.516 0.968 0.285
Cl 0.307 0.513 0.497
Cl 0.475 0.401 0.317
Cl 0.646 0.694 0.624
Cl 0.673 0.663 0.805
Cl 0.710 0.793 0.128
Cl 0.773 0.511 0.495
Cl 0.179 0.741 0.708
Na has 4 or 5 Se/Cl at 2.55–3.04 Å; Zn has 4 Se/Cl at 2.38–2.46 Å; Cu has 2 Se/Cl at 2.20–2.31 Å; Si has 4 Cl at 2.01–2.04 Å.
By those neighbours, the Na polyhedra share corners with one another and form sheets; the Zn polyhedra share corners with one another and form sheets; no two Cu share an anion; no two Si share an anion. All the bonds between cations and anions together form isolated groups and sheets.
Volume 27.66 Å³/atom. Energy +30.5 meV/atom above DFT's lowest, where the learned potential had +26.7 above its own lowest of these.
On the final k-mesh, 4×4×1, the largest force is 0.044 eV/Å.
The gap is 2.17 eV, and the smallest direct one 2.26 eV.
The valence top lies at k = (0.500, 0.000, 0.000) in the calculated cell's axes, and is 74% Cu d, 9% Se p, 8% Cl p and 6% Cu s. Its inverse masses along x, y and z are 0.07, 0.21 and 0.00 per electron mass.
The conduction bottom lies at k = (0.000, 0.000, 0.000) in the calculated cell's axes, and is 51% Zn s, 24% Se s, 8% Cu d and 6% Cl p. Its inverse masses along x, y and z are 4.92, 5.08 and 0.24 per electron mass.
The relaxation and the bands in r²SCAN+rVV10 took 8673 s on 16 CPU cores (Intel(R) Xeon(R) Processor).
In our DFT code, on that code's own k-mesh, r²SCAN without rVV10 gives a gap of 2.20 eV and the hybrid with 34.5% exact exchange 4.88 eV. That share is 1/ε∞, with ε∞ = 2.90 from r²SCAN's linear response for F1-1, since this one's own ε∞ wasn't calculated. Adding the shift gives 4.84 eV.
